# The electronic structure of NaB4SbF16, state by state

The nominal charges in NaB4SbF16 are Na +1, B +3, Sb +3 and F -1. A search with a learned interatomic potential found its low states, of which a few were chosen to stand for the rest. The states were relaxed in DFT (VASP 6.6.1, r²SCAN+rVV10, PAW, a cutoff of 600 eV, no spin-orbit coupling and no U), keeping their symmetry. They were picked by the potential's energies, as the lowest states of the close polymorphs and of some unlike ones, with samples of the orderings, so some low states are left out. The relaxations used a coarser k-mesh than the final energies and bands. A structure is given by its space group, its conventional cell in Å and degrees, and one atom of each site, with its Wyckoff position and fractional coordinates. Wave vectors and meshes refer to the primitive cell that was calculated, which isn't always the one printed. An atom's neighbours are those within 1.2 times the distance of its nearest, with each distance scaled by the two atoms' covalent radii, and any within the sum of those radii.

F1-1, one ordering of polymorph F1, has 44 atoms in the cell that was calculated.
Its relaxation, from the learned potential's structure, with the volume in Å³/atom, the pressure in GPa, the largest force in eV/Å and the energy in meV/atom above the last step's:
12.547 +1.11 0.643 +2.74
12.297 +1.37 0.658 +1.84
12.051 -0.22 0.221 +0.55
12.020 -0.22 0.267 +0.71
12.141 +0.10 0.135 +0.19
12.104 -0.05 0.068 +0.14
12.062 -0.08 0.083 +0.03
12.081 +0.01 0.036 0.00
Relaxed:
P1; a 4.666, b 10.795, c 11.689, α 68.2, β 90.0, γ 77.5
Na 0.871 0.662 0.873
Na 0.327 0.662 0.373
B 0.185 0.870 0.698
B 0.424 0.566 0.114
B 0.428 0.345 0.919
B 0.643 0.953 0.951
B 0.803 0.870 0.198
B 0.871 0.566 0.614
B 0.087 0.345 0.419
B 0.261 0.954 0.451
Sb 0.559 0.212 0.248
Sb 0.089 0.212 0.748
F 0.184 0.001 0.691
F 0.180 0.195 0.203
F 0.245 0.465 0.911
F 0.248 0.254 0.908
F 0.175 0.648 0.042
F 0.588 0.276 0.038
F 0.516 0.002 0.413
F 0.915 0.849 0.681
F 0.677 0.001 0.191
F 0.350 0.858 0.585
F 0.030 0.056 0.449
F 0.781 0.875 0.891
F 0.626 0.359 0.831
F 0.661 0.545 0.048
F 0.349 0.423 0.175
F 0.774 0.600 0.711
F 0.094 0.848 0.181
F 0.485 0.195 0.703
F 0.149 0.466 0.410
F 0.358 0.254 0.408
F 0.655 0.545 0.548
F 0.996 0.276 0.538
F 0.772 0.056 0.949
F 0.734 0.769 0.298
F 0.354 0.769 0.798
F 0.648 0.858 0.085
F 0.341 0.002 0.913
F 0.201 0.875 0.390
F 0.875 0.359 0.331
F 0.038 0.648 0.542
F 0.089 0.423 0.675
F 0.487 0.600 0.211
Na has 8 F at 2.31–2.76 Å; B has 4 F at 1.35–1.56 Å; Sb has 3 F at 1.91–2.25 Å (uncounted ones from 2.30).
By those neighbours, the Na polyhedra share corners with one another and form chains; the B polyhedra share corners with one another and form isolated groups; no two Sb share an anion. All the bonds between cations and anions together form sheets.

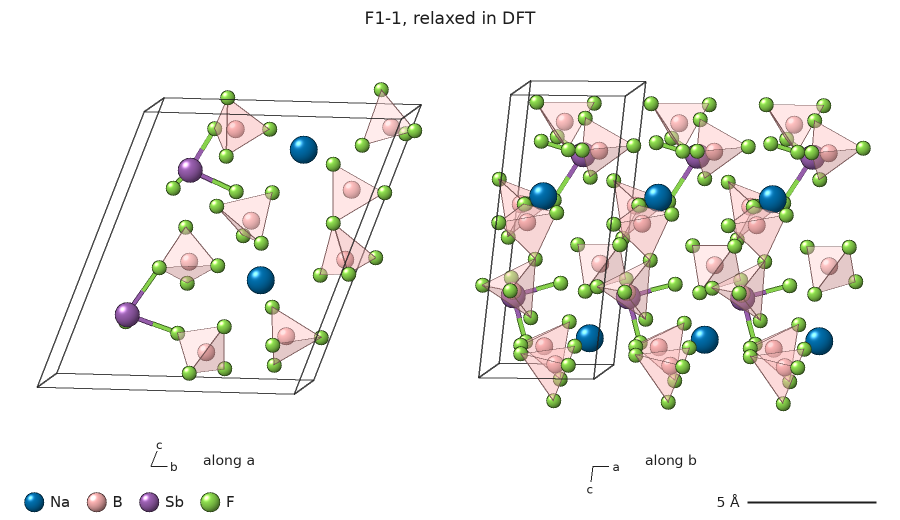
F1-1, relaxed in DFT, seen along a (left) and along b (right), with its conventional cell outlined. Polyhedra are drawn round B, and the bonds of Na are left out.

Volume 12.08 Å³/atom. Energy +2.0 meV/atom above DFT's lowest, where the learned potential had +1.9 above its own lowest of these.
On the final k-mesh, 5×3×2, the largest force is 0.038 eV/Å.
The gap is 6.32 eV, and the smallest direct one 6.35 eV.
The valence top lies at k = (-0.400, 0.333, 0.000) in the calculated cell's axes, and is, by the weights at the k-mesh's own edge, 59% F p, 27% Sb s and 11% Sb p. Its inverse masses along x, y and z are 0.72, 0.04 and 0.24 per electron mass.
The conduction bottom lies at k = (0.000, 0.333, 0.000) in the calculated cell's axes, and is, by the weights at the k-mesh's own edge, 68% Sb p, 17% F p and 8% F s. Its inverse masses along x, y and z are 0.03, 0.10 and 0.50 per electron mass.
The relaxation and the bands in r²SCAN+rVV10 took 36.87 CPU core-hours.
In our DFT code, on that code's own k-mesh, r²SCAN without rVV10 gives a gap of 6.29 eV and the hybrid with 49.2% exact exchange 10.35 eV. That share is 1/ε∞, with ε∞ = 2.03 from r²SCAN's linear response for S1, since this one's own ε∞ wasn't calculated. Adding the shift gives 10.38 eV.
The density of states per eV and atom, smeared by 0.1 eV, against the energy in eV from the valence top. An orbital's share counts only what lies in the atoms' spheres. Energies with no states are left out. Columns: total, B p, F p.
-8.0: 0.30 0.02 0.19
-7.8: 0.09 0.00 0.05
-7.6: 0.08 0.00 0.05
-7.4: 0.05 0.00 0.03
-7.2: 0.19 0.00 0.11
-7.0: 0.13 0.00 0.08
-6.8: 0.26 0.01 0.16
-6.6: 0.28 0.01 0.17
-6.4: 0.27 0.01 0.18
-6.2: 0.17 0.01 0.11
-6.0: 0.30 0.03 0.20
-5.8: 0.63 0.07 0.42
-5.6: 0.67 0.08 0.46
-5.4: 0.84 0.11 0.58
-5.2: 0.59 0.08 0.41
-5.0: 0.62 0.09 0.43
-4.8: 0.78 0.11 0.55
-4.6: 0.46 0.05 0.31
-4.4: 0.16 0.01 0.11
-4.2: 0.28 0.02 0.20
-4.0: 0.13 0.01 0.09
-3.8: 0.31 0.01 0.22
-3.6: 0.39 0.01 0.29
-3.4: 0.78 0.01 0.59
-3.2: 0.75 0.01 0.57
-3.0: 0.58 0.00 0.45
-2.8: 0.69 0.00 0.54
-2.6: 0.91 0.01 0.72
-2.4: 0.91 0.01 0.74
-2.2: 0.92 0.00 0.75
-2.0: 1.28 0.01 1.05
-1.8: 1.31 0.00 1.09
-1.6: 1.53 0.00 1.30
-1.4: 1.35 0.00 1.15
-1.2: 1.12 0.00 0.97
-1.0: 0.73 0.00 0.63
-0.8: 0.41 0.00 0.35
-0.6: 0.19 0.00 0.13
-0.4: 0.14 0.00 0.08
-0.2: 0.08 0.00 0.04
0.0: 0.11 0.00 0.06
0.2: 0.01 0.00 0.00

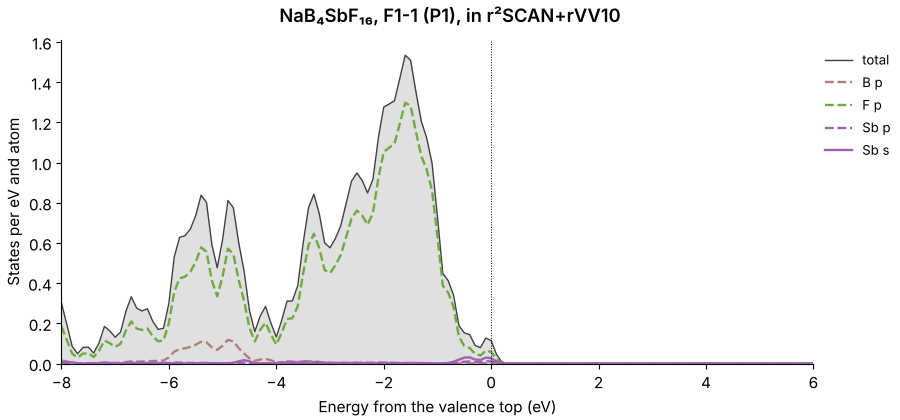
Density of states of F1-1, smeared by 0.1 eV. The gap on the k-mesh is 6.32 eV. The valence top has most weight on F p, and the conduction bottom on Sb p. No bands along a path were calculated for this cell of 44 atoms. The curve is known only up to 6.0 eV, which is below the conduction band.

F1-2, an ordering of polymorph F1, has 44 atoms in the cell that was calculated.
Relaxed:
P1; a 4.595, b 10.192, c 12.266, α 111.3, β 94.7, γ 95.8
Na 0.569 0.372 0.899
Na 0.756 0.795 0.740
B 0.997 0.121 0.701
B 0.141 0.432 0.117
B 0.193 0.664 0.917
B 0.421 0.014 0.885
B 0.331 0.077 0.118
B 0.496 0.458 0.640
B 0.509 0.648 0.430
B 0.775 0.038 0.440
Sb 0.045 0.336 0.383
Sb 0.204 0.803 0.219
F 0.818 0.006 0.693
F 0.577 0.745 0.183
F 0.185 0.526 0.911
F 0.469 0.731 0.927
F 0.421 0.444 0.089
F 0.075 0.743 0.036
F 0.484 0.997 0.382
F 0.249 0.108 0.657
F 0.451 0.980 0.160
F 0.773 0.140 0.552
F 0.904 0.923 0.439
F 0.376 0.146 0.888
F 0.992 0.676 0.834
F 0.941 0.344 0.024
F 0.045 0.576 0.155
F 0.548 0.400 0.722
F 0.064 0.101 0.155
F 0.281 0.905 0.784
F 0.273 0.550 0.452
F 0.348 0.725 0.378
F 0.721 0.456 0.572
F 0.651 0.732 0.539
F 0.259 0.991 0.983
F 0.419 0.273 0.353
F 0.950 0.246 0.776
F 0.527 0.190 0.131
F 0.708 0.999 0.908
F 0.941 0.106 0.373
F 0.682 0.566 0.356
F 0.230 0.360 0.555
F 0.412 0.591 0.685
F 0.130 0.396 0.217
Na has 6 or 7 F at 2.25–2.56 Å; B has 3 or 4 F at 1.31–1.56 Å; Sb has 3 F at 1.91–2.18 Å.
By those neighbours, the Na polyhedra share corners with one another and form isolated groups and chains; the B polyhedra share corners with one another and form isolated groups; no two Sb share an anion. All the bonds between cations and anions together form isolated groups and sheets.
Volume 12.00 Å³/atom. Energy +11.1 meV/atom above DFT's lowest, where the learned potential had +14.5 above its own lowest of these.
On the final k-mesh, 5×3×2, the largest force is 0.026 eV/Å.
The gap is 6.14 eV, and direct to within 0.005 eV.
The valence top lies at k = (0.400, 0.000, 0.500) in the calculated cell's axes, and is, by the weights at the k-mesh's own edge, 60% F p, 26% Sb s and 11% Sb p. Its inverse masses along x, y and z are 0.74, 0.19 and 0.02 per electron mass.
The conduction bottom lies at k = (0.000, 0.000, 0.500) in the calculated cell's axes, and is, by the weights at the k-mesh's own edge, 67% Sb p, 19% F p and 6% F s. Its inverse masses along x, y and z are 0.02, 0.21 and 0.13 per electron mass.
The relaxation and the bands in r²SCAN+rVV10 took 12628 s on 60 CPU cores (Intel(R) Xeon(R) Processor).
In our DFT code, on that code's own k-mesh, r²SCAN without rVV10 gives a gap of 6.10 eV and the hybrid with 49.2% exact exchange 10.14 eV. That share is 1/ε∞, with ε∞ = 2.03 from r²SCAN's linear response for S1, since this one's own ε∞ wasn't calculated. Adding the shift gives 10.18 eV.

F1-SQS, a special quasirandom structure of polymorph F1, has 44 atoms in the cell that was calculated.
Relaxed:
P1; a 4.534, b 10.386, c 12.465, α 99.9, β 97.7, γ 99.8
Na 0.305 0.318 0.810
Na 0.342 0.745 0.199
B 0.633 0.148 0.678
B 0.783 0.494 0.152
B 0.187 0.645 0.910
B 0.322 0.053 0.938
B 0.391 0.070 0.162
B 0.318 0.485 0.609
B 0.316 0.759 0.469
B 0.047 0.952 0.380
Sb 0.571 0.322 0.400
Sb 0.602 0.832 0.746
F 0.733 0.021 0.688
F 0.992 0.850 0.289
F 0.292 0.525 0.896
F 0.426 0.750 0.893
F 0.629 0.381 0.091
F 0.137 0.680 0.018
F 0.800 0.977 0.421
F 0.708 0.179 0.582
F 0.475 0.956 0.183
F 0.327 0.129 0.681
F 0.234 0.893 0.475
F 0.234 0.167 0.918
F 0.932 0.637 0.834
F 0.663 0.603 0.158
F 0.077 0.510 0.187
F 0.435 0.395 0.662
F 0.095 0.072 0.148
F 0.188 0.845 0.703
F 0.657 0.453 0.310
F 0.073 0.673 0.483
F 0.470 0.499 0.516
F 0.563 0.783 0.560
F 0.093 0.949 0.932
F 0.570 0.184 0.235
F 0.790 0.244 0.771
F 0.505 0.088 0.053
F 0.542 0.019 0.874
F 0.251 0.061 0.373
F 0.425 0.724 0.374
F 0.012 0.446 0.574
F 0.382 0.611 0.682
F 0.142 0.311 0.350
Na has 6 F at 2.22–2.53 Å; B has 3 or 4 F at 1.31–1.55 Å (uncounted ones from 1.63); Sb has 4 F at 1.92–2.29 Å (uncounted ones from 2.34).
By those neighbours, the Na polyhedra share corners with one another and form isolated groups and chains; the B polyhedra share corners with one another and form isolated groups; no two Sb share an anion. All the bonds between cations and anions together form a three-dimensional network.
Volume 12.76 Å³/atom. Energy +20.4 meV/atom above DFT's lowest, where the learned potential had +18.1 above its own lowest of these.
On the final k-mesh, 5×3×2, the largest force is 0.040 eV/Å.
The gap is 6.10 eV, and direct.
The valence top lies at k = (-0.400, 0.333, 0.500) in the calculated cell's axes, and is, by the weights at the k-mesh's own edge, 60% F p, 26% Sb s and 12% Sb p. Its inverse masses along x, y and z are 0.53, 0.32 and 0.01 per electron mass.
The conduction bottom lies at k = (-0.400, 0.333, 0.500) in the calculated cell's axes, and is, by the weights at the k-mesh's own edge, 69% Sb p, 18% F p and 6% F s. Its inverse masses along x, y and z are 0.20, 0.11 and 0.13 per electron mass.
The relaxation and the bands in r²SCAN+rVV10 took 40.25 CPU core-hours.
In our DFT code, on that code's own k-mesh, r²SCAN without rVV10 gives a gap of 6.06 eV and the hybrid with 49.2% exact exchange 10.05 eV. That share is 1/ε∞, with ε∞ = 2.03 from r²SCAN's linear response for S1, since this one's own ε∞ wasn't calculated. Adding the shift gives 10.09 eV.

F2-1, one ordering of polymorph F2, has 44 atoms in the cell that was calculated.
Its relaxation, from the learned potential's structure, with the volume in Å³/atom, the pressure in GPa, the largest force in eV/Å and the energy in meV/atom above the last step's:
12.857 +0.93 0.723 +2.64
12.601 +1.37 0.736 +2.00
12.392 -0.16 0.184 +0.59
12.388 -0.22 0.147 +0.55
12.406 +0.02 0.073 +0.26
12.368 -0.01 0.087 +0.21
12.352 -0.07 0.050 +0.12
12.341 -0.05 0.047 +0.10
12.335 +0.01 0.057 +0.06
12.345 -0.06 0.064 +0.05
12.340 -0.06 0.070 +0.01
12.345 -0.02 0.026 0.00
Relaxed:
P1; a 4.706, b 9.489, c 12.279, α 97.8, β 90.1, γ 90.9
Na 0.387 0.724 0.225
Na 0.891 0.720 0.719
B 0.235 0.354 0.404
B 0.806 0.686 0.013
B 0.926 0.470 0.247
B 0.893 0.974 0.327
B 0.737 0.347 0.909
B 0.304 0.687 0.505
B 0.395 0.459 0.749
B 0.432 0.954 0.823
Sb 0.564 0.101 0.116
Sb 0.085 0.095 0.614
F 0.131 0.308 0.498
F 0.787 0.355 0.190
F 0.766 0.590 0.265
F 0.771 0.093 0.281
F 0.947 0.091 0.064
F 0.582 0.896 0.119
F 0.228 0.717 0.408
F 0.045 0.715 0.068
F 0.297 0.247 0.323
F 0.591 0.625 0.057
F 0.013 0.034 0.430
F 0.107 0.921 0.258
F 0.442 0.456 0.425
F 0.189 0.496 0.206
F 0.975 0.431 0.363
F 0.685 0.878 0.342
F 0.560 0.283 0.978
F 0.363 0.320 0.703
F 0.145 0.528 0.770
F 0.275 0.064 0.780
F 0.472 0.075 0.567
F 0.071 0.888 0.602
F 0.782 0.723 0.914
F 0.123 0.618 0.562
F 0.831 0.258 0.822
F 0.555 0.728 0.546
F 0.464 0.999 0.937
F 0.695 0.942 0.772
F 0.939 0.434 0.963
F 0.585 0.533 0.694
F 0.528 0.454 0.862
F 0.283 0.828 0.806
Na has 8 F at 2.25–2.65 Å; B has 3 or 4 F at 1.31–1.59 Å; Sb has 3 or 4 F at 1.91–2.28 Å (uncounted ones from 2.32).
By those neighbours, no two Na share an anion; the B polyhedra share corners with one another and form isolated groups; no two Sb share an anion. All the bonds between cations and anions together form sheets.

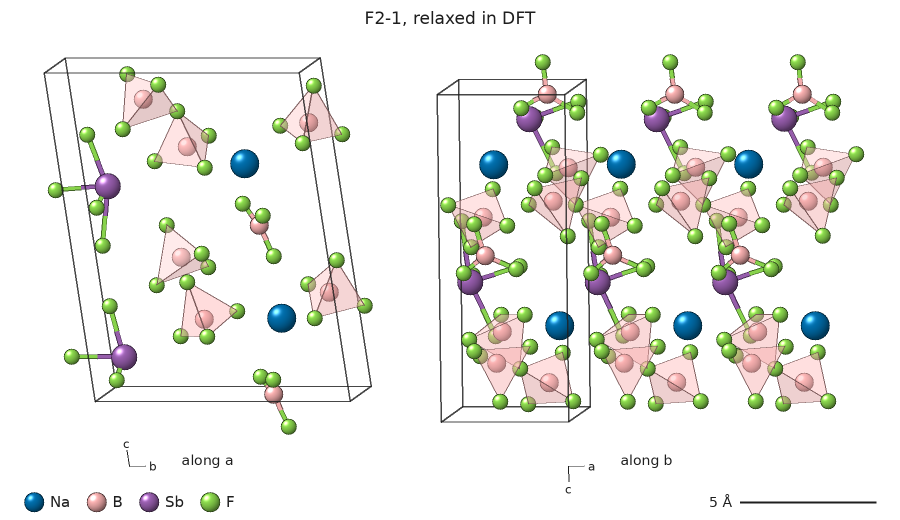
F2-1, relaxed in DFT, seen along a (left) and along b (right), with its conventional cell outlined. Polyhedra are drawn round B where four to nine neighbours enclose it, and the bonds of Na are left out.

Volume 12.35 Å³/atom. Energy +5.6 meV/atom above DFT's lowest, where the learned potential had +4.6 above its own lowest of these.
On the final k-mesh, 5×3×2, the largest force is 0.028 eV/Å.
The gap is 6.31 eV, and the smallest direct one 6.38 eV.
The valence top lies at k = (-0.400, 0.333, 0.000) in the calculated cell's axes, and is, by the weights at the k-mesh's own edge, 56% F p, 26% Sb s and 15% Sb p. Its inverse masses along x, y and z are 0.51, 0.02 and 0.03 per electron mass.
The conduction bottom lies at k = (0.000, 0.000, 0.000) in the calculated cell's axes, and is, by the weights at the k-mesh's own edge, 69% Sb p, 16% F p and 7% F s. Its inverse masses along x, y and z are 0.14, 0.06 and 0.72 per electron mass.
The relaxation and the bands in r²SCAN+rVV10 took 35.72 CPU core-hours.
In our DFT code, on that code's own k-mesh, r²SCAN without rVV10 gives a gap of 6.29 eV and the hybrid with 49.2% exact exchange 10.30 eV. That share is 1/ε∞, with ε∞ = 2.03 from r²SCAN's linear response for S1, since this one's own ε∞ wasn't calculated. Adding the shift gives 10.32 eV.
The density of states per eV and atom, smeared by 0.1 eV, against the energy in eV from the valence top. An orbital's share counts only what lies in the atoms' spheres. Energies with no states are left out. Columns: total, B s, B p, F p.
-8.0: 0.21 0.03 0.01 0.12
-7.8: 0.28 0.04 0.01 0.17
-7.6: 0.06 0.01 0.00 0.04
-7.4: 0.09 0.01 0.00 0.05
-7.2: 0.25 0.04 0.00 0.15
-7.0: 0.32 0.06 0.00 0.20
-6.8: 0.12 0.01 0.00 0.07
-6.6: 0.12 0.02 0.00 0.07
-6.4: 0.27 0.04 0.01 0.17
-6.2: 0.44 0.03 0.05 0.30
-6.0: 0.64 0.01 0.10 0.45
-5.8: 0.56 0.01 0.07 0.38
-5.6: 0.59 0.02 0.07 0.40
-5.4: 0.83 0.01 0.11 0.57
-5.2: 0.76 0.00 0.10 0.52
-5.0: 0.53 0.00 0.07 0.37
-4.8: 0.49 0.00 0.07 0.34
-4.6: 0.32 0.00 0.04 0.22
-4.4: 0.03 0.00 0.00 0.02
-4.2: 0.08 0.00 0.01 0.06
-4.0: 0.35 0.00 0.02 0.25
-3.8: 0.27 0.00 0.01 0.19
-3.6: 0.42 0.00 0.00 0.31
-3.4: 0.72 0.00 0.01 0.55
-3.2: 1.03 0.00 0.01 0.80
-3.0: 1.05 0.00 0.01 0.82
-2.8: 0.94 0.00 0.01 0.75
-2.6: 0.94 0.00 0.01 0.76
-2.4: 0.87 0.00 0.00 0.70
-2.2: 0.85 0.00 0.00 0.69
-2.0: 1.12 0.00 0.00 0.94
-1.8: 1.36 0.00 0.00 1.14
-1.6: 1.41 0.00 0.00 1.19
-1.4: 1.50 0.00 0.00 1.28
-1.2: 0.92 0.00 0.00 0.79
-1.0: 0.58 0.00 0.00 0.50
-0.8: 0.16 0.00 0.00 0.14
-0.6: 0.03 0.00 0.00 0.02
-0.4: 0.14 0.00 0.00 0.07
-0.2: 0.14 0.00 0.00 0.07
0.0: 0.14 0.00 0.00 0.06
0.2: 0.01 0.00 0.00 0.01

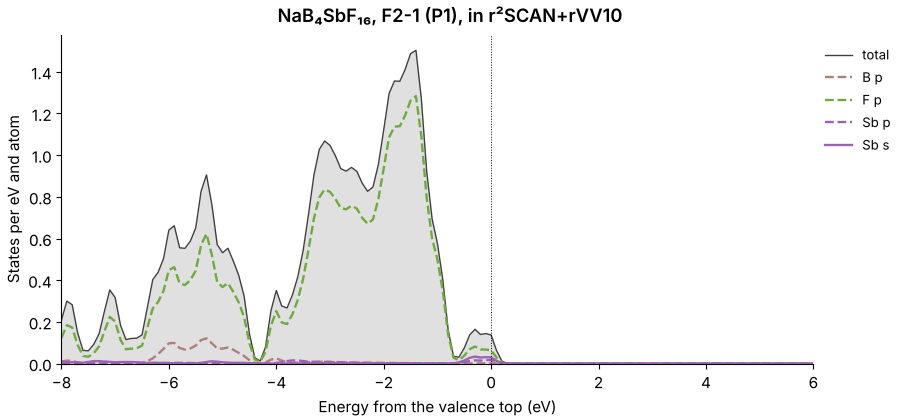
Density of states of F2-1, smeared by 0.1 eV. The gap on the k-mesh is 6.31 eV. The valence top has most weight on F p, and the conduction bottom on Sb p. No bands along a path were calculated for this cell of 44 atoms. The curve is known only up to 6.0 eV, which is below the conduction band.

F2-2, an ordering of polymorph F2, has 44 atoms in the cell that was calculated.
Relaxed:
P1; a 4.633, b 9.562, c 12.382, α 97.4, β 90.5, γ 92.1
Na 0.378 0.281 0.763
Na 0.899 0.276 0.297
B 0.214 0.655 0.579
B 0.793 0.286 0.968
B 0.942 0.547 0.752
B 0.896 0.029 0.669
B 0.756 0.641 0.069
B 0.380 0.379 0.509
B 0.428 0.522 0.237
B 0.991 0.981 0.442
Sb 0.512 0.952 0.224
Sb 0.524 0.898 0.894
F 0.117 0.686 0.484
F 0.830 0.667 0.803
F 0.762 0.431 0.740
F 0.780 0.927 0.730
F 0.919 0.921 0.943
F 0.532 0.102 0.888
F 0.260 0.319 0.592
F 0.016 0.260 0.903
F 0.316 0.762 0.653
F 0.585 0.363 0.936
F 0.884 0.948 0.554
F 0.179 0.060 0.696
F 0.433 0.548 0.562
F 0.213 0.522 0.785
F 0.972 0.578 0.629
F 0.735 0.144 0.669
F 0.554 0.695 0.002
F 0.343 0.654 0.266
F 0.216 0.423 0.205
F 0.841 0.880 0.370
F 0.282 0.967 0.441
F 0.909 0.113 0.430
F 0.798 0.251 0.067
F 0.199 0.389 0.424
F 0.844 0.748 0.152
F 0.650 0.343 0.483
F 0.443 0.973 0.060
F 0.899 0.028 0.202
F 0.978 0.578 0.015
F 0.644 0.478 0.297
F 0.594 0.531 0.120
F 0.437 0.150 0.266
Na has 7 or 8 F at 2.23–2.60 Å; B has 3 or 4 F at 1.31–1.59 Å (uncounted ones from 1.66); Sb has 3 F at 1.92–2.13 Å.
By those neighbours, no two Na share an anion; the B polyhedra share corners with one another and form isolated groups; the Sb polyhedra share corners with one another and form isolated groups. All the bonds between cations and anions together form isolated groups and sheets.
Volume 12.35 Å³/atom. Energy +16.7 meV/atom above DFT's lowest, where the learned potential had +16.0 above its own lowest of these.
On the final k-mesh, 5×3×2, the largest force is 0.038 eV/Å.
The gap is 5.92 eV, and the smallest direct one 5.96 eV.
The valence top lies at k = (0.400, 0.333, 0.000) in the calculated cell's axes, and is, by the weights at the k-mesh's own edge, 57% F p, 26% Sb s and 15% Sb p. Its inverse masses along x, y and z are 0.12, 0.04 and 0.02 per electron mass.
The conduction bottom lies at k = (0.000, 0.000, 0.000) in the calculated cell's axes, and is, by the weights at the k-mesh's own edge, 72% Sb p, 17% F p and 7% F s. Its inverse masses along x, y and z are 0.02, 0.02 and 0.38 per electron mass.
The relaxation and the bands in r²SCAN+rVV10 took 47.83 CPU core-hours.
In our DFT code, on that code's own k-mesh, r²SCAN without rVV10 gives a gap of 5.95 eV and the hybrid with 49.2% exact exchange 9.87 eV. That share is 1/ε∞, with ε∞ = 2.03 from r²SCAN's linear response for S1, since this one's own ε∞ wasn't calculated. Adding the shift gives 9.85 eV.

F3-1, one ordering of polymorph S2, has 44 atoms in the cell that was calculated.
Its relaxation, from the learned potential's structure, with the volume in Å³/atom, the pressure in GPa, the largest force in eV/Å and the energy in meV/atom above the last step's:
12.587 +1.11 0.762 +2.51
12.337 +1.48 0.780 +1.89
12.194 -0.17 0.186 +0.42
12.196 -0.23 0.138 +0.40
12.185 +0.10 0.082 +0.15
12.181 -0.03 0.141 +0.14
12.174 -0.06 0.053 +0.04
12.161 -0.10 0.064 +0.04
12.157 -0.02 0.022 0.00
Relaxed:
P1; a 6.426, b 8.708, c 10.767, α 67.1, β 75.2, γ 88.4
Na 0.273 0.246 0.345
Na 0.603 0.740 0.341
B 0.429 0.219 0.013
B 0.677 0.693 0.029
B 0.869 0.229 0.624
B 0.117 0.825 0.579
B 0.137 0.686 0.265
B 0.814 0.144 0.247
B 0.666 0.762 0.643
B 0.450 0.331 0.595
Sb 0.978 0.369 0.882
Sb 0.204 0.855 0.909
F 0.755 0.007 0.228
F 0.203 0.540 0.254
F 0.110 0.797 0.717
F 0.918 0.354 0.665
F 0.239 0.965 0.483
F 0.562 0.466 0.485
F 0.575 0.780 0.537
F 0.332 0.235 0.558
F 0.153 0.683 0.557
F 0.612 0.216 0.660
F 0.005 0.134 0.281
F 0.943 0.670 0.358
F 0.701 0.575 0.974
F 0.387 0.070 0.007
F 0.282 0.337 0.961
F 0.852 0.826 0.950
F 0.641 0.291 0.915
F 0.487 0.777 0.007
F 0.432 0.210 0.142
F 0.673 0.634 0.167
F 0.711 0.604 0.713
F 0.329 0.370 0.704
F 0.555 0.837 0.730
F 0.938 0.272 0.485
F 0.884 0.868 0.567
F 0.909 0.076 0.705
F 0.652 0.197 0.327
F 0.294 0.780 0.274
F 0.085 0.797 0.121
F 0.864 0.292 0.098
F 0.170 0.620 0.963
F 0.004 0.137 0.923
Na has 6 or 7 F at 2.24–2.44 Å; B has 4 F at 1.34–1.60 Å; Sb has 3 or 4 F at 1.90–2.29 Å (uncounted ones from 2.29).
By those neighbours, no two Na share an anion; the B polyhedra share corners with one another and form isolated groups; no two Sb share an anion. All the bonds between cations and anions together form sheets.

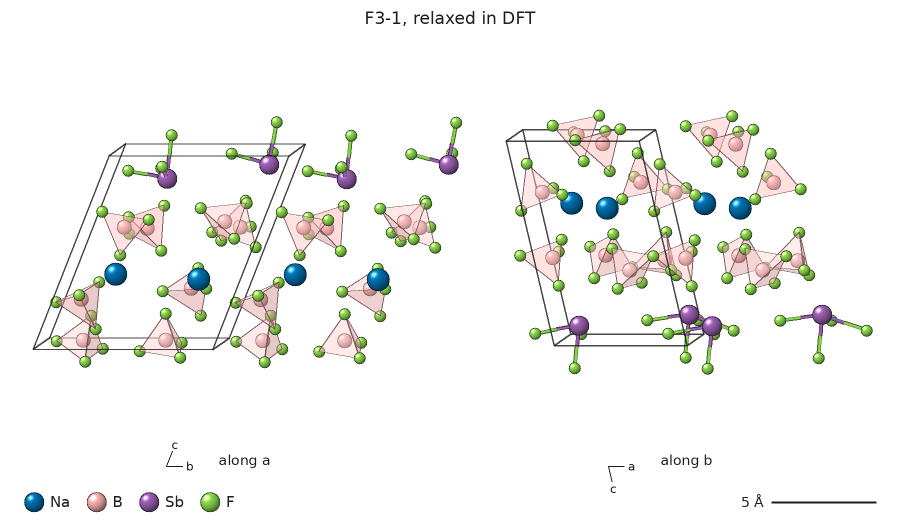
F3-1, relaxed in DFT, seen along a (left) and along b (right), with its conventional cell outlined. Polyhedra are drawn round B, and the bonds of Na are left out.

Volume 12.16 Å³/atom. Energy +5.8 meV/atom above DFT's lowest, where the learned potential had +4.8 above its own lowest of these.
On the final k-mesh, 4×3×3, the largest force is 0.023 eV/Å.
The gap is 6.49 eV, and direct to within 0.005 eV.
The valence top lies at k = (0.000, 0.000, 0.333) in the calculated cell's axes, and is, by the weights at the k-mesh's own edge, 61% F p, 24% Sb s and 12% Sb p. Its inverse masses along x, y and z are 0.01, 0.61 and 0.05 per electron mass.
The conduction bottom lies at k = (0.500, 0.000, 0.333) in the calculated cell's axes, and is, by the weights at the k-mesh's own edge, 70% Sb p, 14% F p and 7% F s. Its inverse masses along x, y and z are 0.57, 0.43 and -0.01 per electron mass.
The relaxation and the bands in r²SCAN+rVV10 took 51.57 CPU core-hours.
In our DFT code, on that code's own k-mesh, r²SCAN without rVV10 gives a gap of 6.57 eV and the hybrid with 49.2% exact exchange 10.69 eV. That share is 1/ε∞, with ε∞ = 2.03 from r²SCAN's linear response for S1, since this one's own ε∞ wasn't calculated. Adding the shift gives 10.61 eV.
The density of states per eV and atom, smeared by 0.1 eV, against the energy in eV from the valence top. An orbital's share counts only what lies in the atoms' spheres. Energies with no states are left out. Columns: total, B s, B p, F p.
-8.0: 0.04 0.00 0.00 0.02
-7.8: 0.12 0.02 0.01 0.07
-7.6: 0.34 0.05 0.02 0.21
-7.4: 0.09 0.01 0.00 0.05
-7.2: 0.05 0.01 0.00 0.03
-7.0: 0.16 0.02 0.00 0.10
-6.8: 0.10 0.01 0.00 0.06
-6.6: 0.10 0.01 0.00 0.06
-6.4: 0.32 0.04 0.01 0.20
-6.2: 0.26 0.04 0.01 0.17
-6.0: 0.28 0.03 0.02 0.19
-5.8: 0.15 0.01 0.01 0.10
-5.6: 0.37 0.02 0.04 0.25
-5.4: 0.52 0.02 0.06 0.36
-5.2: 0.75 0.01 0.10 0.52
-5.0: 0.89 0.01 0.12 0.61
-4.8: 0.72 0.01 0.10 0.50
-4.6: 0.85 0.00 0.12 0.60
-4.4: 0.47 0.00 0.06 0.33
-4.2: 0.27 0.00 0.03 0.18
-4.0: 0.05 0.00 0.00 0.03
-3.8: 0.24 0.00 0.02 0.17
-3.6: 0.24 0.00 0.01 0.17
-3.4: 0.38 0.00 0.01 0.28
-3.2: 0.71 0.00 0.01 0.52
-3.0: 0.62 0.00 0.01 0.47
-2.8: 0.68 0.00 0.01 0.52
-2.6: 0.73 0.00 0.01 0.57
-2.4: 0.75 0.00 0.01 0.59
-2.2: 0.88 0.00 0.01 0.70
-2.0: 0.86 0.00 0.00 0.70
-1.8: 1.10 0.00 0.01 0.90
-1.6: 1.32 0.00 0.01 1.10
-1.4: 1.29 0.00 0.00 1.09
-1.2: 1.50 0.00 0.00 1.27
-1.0: 1.38 0.00 0.00 1.18
-0.8: 1.06 0.00 0.00 0.91
-0.6: 0.68 0.00 0.00 0.58
-0.4: 0.22 0.00 0.00 0.16
-0.2: 0.19 0.00 0.00 0.11
0.0: 0.14 0.00 0.00 0.07
0.2: 0.01 0.00 0.00 0.00

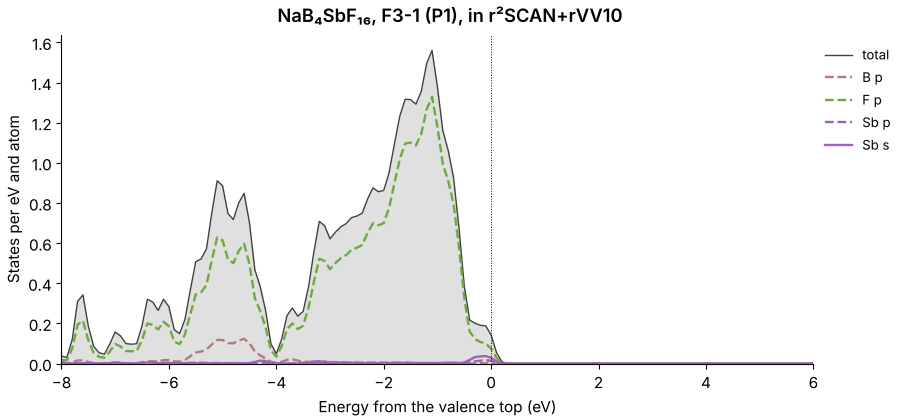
Density of states of F3-1, smeared by 0.1 eV. The gap on the k-mesh is 6.49 eV. The valence top has most weight on F p, and the conduction bottom on Sb p. No bands along a path were calculated for this cell of 44 atoms. The curve is known only up to 6.0 eV, which is below the conduction band.

F3-2, an ordered state, assigned to no polymorph, has 44 atoms in the cell that was calculated.
Relaxed:
P1; a 6.502, b 8.863, c 10.893, α 109.0, β 107.3, γ 95.5
Na 0.426 0.248 0.669
Na 0.038 0.707 0.620
B 0.249 0.705 0.965
B 0.590 0.235 0.387
B 0.256 0.841 0.431
B 0.580 0.672 0.731
B 0.937 0.104 0.713
B 0.611 0.760 0.343
B 0.029 0.312 0.419
B 0.086 0.241 0.008
Sb 0.655 0.368 0.110
Sb 0.821 0.859 0.088
F 0.000 0.966 0.719
F 0.511 0.531 0.747
F 0.132 0.850 0.308
F 0.594 0.370 0.353
F 0.272 0.970 0.545
F 0.027 0.444 0.529
F 0.800 0.745 0.431
F 0.199 0.239 0.455
F 0.215 0.694 0.439
F 0.823 0.185 0.376
F 0.731 0.114 0.711
F 0.693 0.655 0.643
F 0.293 0.570 0.991
F 0.645 0.142 0.085
F 0.966 0.359 0.054
F 0.156 0.802 0.057
F 0.304 0.294 0.101
F 0.467 0.815 0.998
F 0.526 0.294 0.910
F 0.129 0.677 0.831
F 0.462 0.619 0.263
F 0.016 0.349 0.303
F 0.663 0.846 0.264
F 0.620 0.265 0.523
F 0.507 0.870 0.433
F 0.439 0.102 0.293
F 0.022 0.177 0.644
F 0.423 0.762 0.713
F 0.760 0.783 0.877
F 0.090 0.243 0.879
F 0.777 0.632 0.057
F 0.996 0.090 0.996
Na has 7 F at 2.20–2.55 Å; B has 3 or 4 F at 1.34–1.59 Å (uncounted ones from 1.62); Sb has 3 or 4 F at 1.91–2.28 Å.
By those neighbours, no two Na share an anion; no two B share an anion; no two Sb share an anion. All the bonds between cations and anions together form sheets.
Volume 12.59 Å³/atom. Energy +13.6 meV/atom above DFT's lowest, where the learned potential had +11.7 above its own lowest of these.
On the final k-mesh, 4×3×3, the largest force is 0.026 eV/Å.
The gap is 6.03 eV, and direct to within 0.005 eV.
The valence top lies at k = (0.500, 0.000, 0.000) in the calculated cell's axes, and is, by the weights at the k-mesh's own edge, 58% F p, 25% Sb s and 14% Sb p. Its inverse masses along x, y and z are 0.15, 0.53 and 0.00 per electron mass.
The conduction bottom lies at k = (0.500, 0.000, 0.333) in the calculated cell's axes, and is, by the weights at the k-mesh's own edge, 70% Sb p, 14% F p and 7% F s. Its inverse masses along x, y and z are 0.55, 0.64 and 0.00 per electron mass.
The relaxation and the bands in r²SCAN+rVV10 took 63.73 CPU core-hours.
In our DFT code, on that code's own k-mesh, r²SCAN without rVV10 gives a gap of 6.12 eV and the hybrid with 49.2% exact exchange 10.16 eV. That share is 1/ε∞, with ε∞ = 2.03 from r²SCAN's linear response for S1, since this one's own ε∞ wasn't calculated. Adding the shift gives 10.07 eV.

S1, an ordered state, has 44 atoms in the cell that was calculated.
Its relaxation, from the learned potential's structure, with the volume in Å³/atom, the pressure in GPa, the largest force in eV/Å and the energy in meV/atom above the last step's:
12.254 +1.14 0.676 +2.43
12.011 +1.51 0.696 +1.82
11.826 -0.14 0.151 +0.64
11.924 -0.37 0.173 +0.51
11.919 +0.12 0.077 +0.10
11.880 +0.02 0.071 +0.12
11.874 +0.03 0.032 0.00
Relaxed:
Cc; a 20.419, b 6.412, c 8.552, α 90.0, β 111.0, γ 90.0
Na 4a 0.767 0.600 0.254
B 4a 0.934 0.618 0.227
B 4a 0.630 0.921 0.249
B 4a 0.654 0.661 0.847
B 4a 0.816 0.876 0.643
Sb 4a 0.501 0.622 0.377
F 4a 0.822 0.210 0.002
F 4a 0.595 0.642 0.891
F 4a 0.612 0.794 0.359
F 4a 0.713 0.567 0.958
F 4a 0.670 0.107 0.363
F 4a 0.680 0.167 0.699
F 4a 0.641 0.397 0.186
F 4a 0.575 0.006 0.127
F 4a 0.802 0.917 0.131
F 4a 0.934 0.334 0.572
F 4a 0.985 0.451 0.296
F 4a 0.960 0.788 0.341
F 4a 0.892 0.140 0.282
F 4a 0.871 0.444 0.728
F 4a 0.776 0.238 0.209
F 4a 0.991 0.916 0.648
Na has 7 F at 2.22–2.61 Å; B has 4 F at 1.35–1.59 Å; Sb has 4 F at 1.91–2.28 Å.
By those neighbours, the Na polyhedra share corners with one another and form chains; the B polyhedra share corners with one another and form isolated groups; no two Sb share an anion. All the bonds between cations and anions together form sheets.

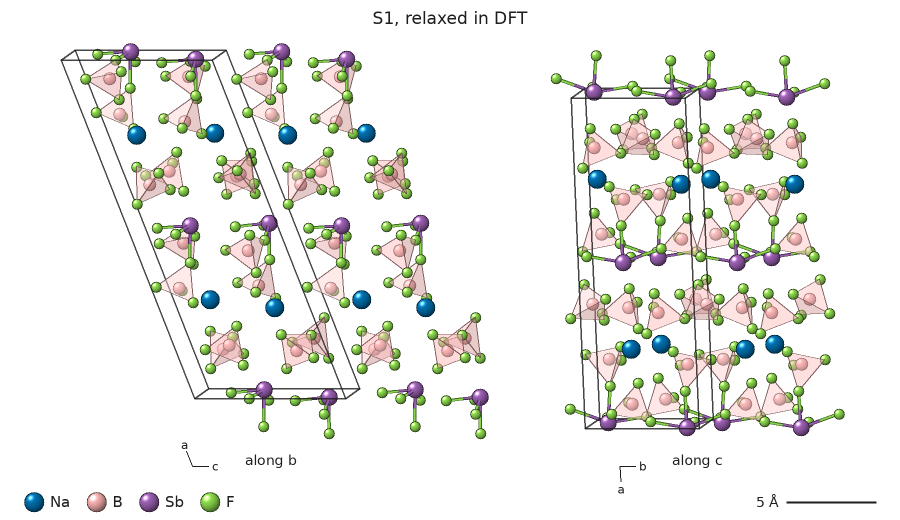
S1, relaxed in DFT, seen along b (left) and along c (right), with its conventional cell outlined. Polyhedra are drawn round B, and the bonds of Na are left out.

Volume 11.87 Å³/atom. Energy 0.0 meV/atom above DFT's lowest, where the learned potential had 0.0 above its own lowest of these.
On the final k-mesh, 4×3×3, the largest force is 0.029 eV/Å.
The gap is 6.28 eV, and direct.
The valence top lies at k = (0.500, 0.000, 0.000) in the calculated cell's axes, and is, by the weights at the k-mesh's own edge, 57% F p, 26% Sb s and 13% Sb p. Its inverse masses along x, y and z are 0.13, 0.10 and 0.81 per electron mass.
The conduction bottom lies at k = (0.500, 0.000, 0.000) in the calculated cell's axes, and is, by the weights at the k-mesh's own edge, 71% Sb p, 13% F p, 7% F s and 3% B p. Its inverse masses along x, y and z are 0.10, 0.36 and 0.71 per electron mass.
The relaxation and the bands in r²SCAN+rVV10 took 53.03 CPU core-hours.
In our DFT code, on that code's own k-mesh, r²SCAN without rVV10 gives a gap of 6.36 eV and the hybrid with 49.2% exact exchange 10.39 eV. That share is 1/ε∞, with ε∞ = 2.03 from r²SCAN's linear response for this state. Adding the shift gives 10.32 eV.
The density of states per eV and atom, smeared by 0.1 eV, against the energy in eV from the valence top. An orbital's share counts only what lies in the atoms' spheres. Energies with no states are left out. Columns: total, B p, F p.
-8.0: 0.32 0.02 0.20
-7.8: 0.07 0.00 0.04
-7.6: 0.08 0.00 0.05
-7.4: 0.06 0.00 0.04
-7.2: 0.16 0.00 0.10
-7.0: 0.09 0.00 0.06
-6.8: 0.10 0.00 0.07
-6.6: 0.34 0.01 0.22
-6.4: 0.28 0.01 0.18
-6.2: 0.25 0.02 0.16
-6.0: 0.15 0.01 0.10
-5.8: 0.61 0.07 0.41
-5.6: 0.80 0.10 0.55
-5.4: 0.69 0.09 0.48
-5.2: 0.68 0.09 0.47
-5.0: 0.57 0.08 0.40
-4.8: 0.87 0.13 0.61
-4.6: 0.48 0.05 0.33
-4.4: 0.11 0.01 0.08
-4.2: 0.21 0.02 0.15
-4.0: 0.24 0.02 0.17
-3.8: 0.18 0.00 0.13
-3.6: 0.44 0.01 0.31
-3.4: 0.83 0.01 0.62
-3.2: 0.65 0.01 0.50
-3.0: 0.67 0.01 0.51
-2.8: 0.71 0.00 0.56
-2.6: 0.78 0.01 0.62
-2.4: 0.81 0.01 0.65
-2.2: 0.88 0.01 0.72
-2.0: 1.31 0.01 1.08
-1.8: 1.47 0.00 1.23
-1.6: 1.42 0.00 1.20
-1.4: 1.47 0.00 1.25
-1.2: 1.25 0.00 1.08
-1.0: 0.79 0.00 0.68
-0.8: 0.41 0.00 0.35
-0.6: 0.18 0.00 0.12
-0.4: 0.11 0.00 0.06
-0.2: 0.13 0.00 0.07
0.0: 0.07 0.00 0.04
0.2: 0.01 0.00 0.00

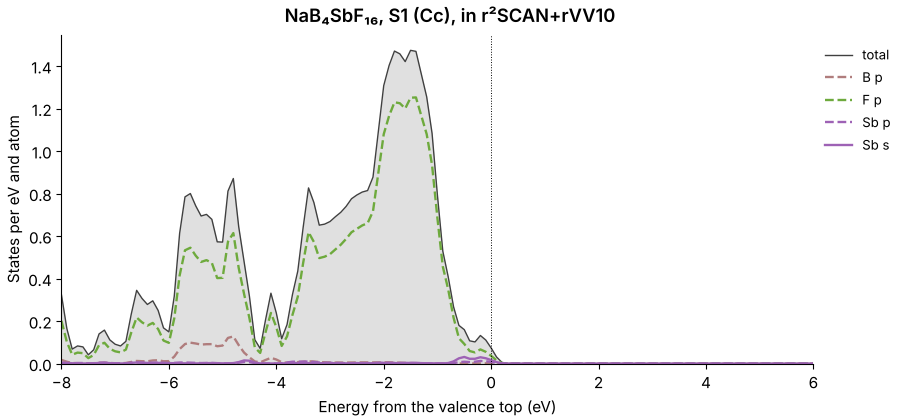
Density of states of S1, smeared by 0.1 eV. The gap on the k-mesh is 6.28 eV. The valence top has most weight on F p, and the conduction bottom on Sb p. No bands along a path were calculated for this cell of 44 atoms. The curve is known only up to 6.0 eV, which is below the conduction band.

S1099, an ordered state, has 22 atoms in the cell that was calculated.
Relaxed:
P1; a 4.378, b 4.540, c 14.995, α 84.5, β 86.6, γ 81.6
Na 0.753 0.185 0.259
B 0.267 0.155 0.871
B 0.033 0.742 0.693
B 0.712 0.403 0.048
B 0.260 0.693 0.258
Sb 0.655 0.346 0.496
F 0.994 0.181 0.915
F 0.392 0.540 0.335
F 0.413 0.572 0.183
F 0.342 0.383 0.818
F 0.231 0.241 0.498
F 0.232 0.636 0.629
F 0.803 0.598 0.720
F 0.858 0.195 0.105
F 0.461 0.348 0.012
F 0.285 0.998 0.256
F 0.819 0.656 0.029
F 0.459 0.907 0.882
F 0.770 0.057 0.409
F 0.088 0.974 0.732
F 0.725 0.030 0.591
F 0.946 0.660 0.260
Na has 8 F at 2.28–2.43 Å; B has 3 or 4 F at 1.30–1.41 Å; Sb has 3 F at 1.93–1.98 Å.
By those neighbours, the Na polyhedra share corners with one another and form sheets; no two B share an anion; no two Sb share an anion. All the bonds between cations and anions together form isolated groups and sheets.
Volume 13.33 Å³/atom. Energy +20.0 meV/atom above DFT's lowest, where the learned potential had +16.6 above its own lowest of these.
On the final k-mesh, 5×5×2, the largest force is 0.033 eV/Å.
The gap is 5.86 eV, and the smallest direct one 6.12 eV.
The valence top lies at R, and is, by the weights at the k-mesh's own edge, 56% F p, 24% Sb s and 18% Sb p. Its inverse masses along x, y and z are 0.40, 0.60 and 0.00 per electron mass.
The conduction bottom lies at X, and is, by the weights at the k-mesh's own edge, 60% Sb p, 22% F p, 8% F s and 7% Sb d. Its inverse masses along x, y and z are 1.69, 0.34 and 0.00 per electron mass.
The relaxation and the bands in r²SCAN+rVV10 took 12.97 CPU core-hours.
In our DFT code, on that code's own k-mesh, r²SCAN without rVV10 gives a gap of 5.91 eV and the hybrid with 52.7% exact exchange 9.98 eV. That share is 1/ε∞, with ε∞ = 1.90 from r²SCAN's linear response for this state. Adding the shift gives 9.94 eV.
The r²SCAN and hybrid runs together took 0.71 CPU core-hours.

S13, an ordered state of polymorph S81, has 44 atoms in the cell that was calculated.
Its relaxation, from the learned potential's structure, with the volume in Å³/atom, the pressure in GPa, the largest force in eV/Å and the energy in meV/atom above the last step's:
12.479 +1.07 0.826 +2.73
12.231 +1.49 0.827 +2.10
12.123 -0.26 0.145 +0.43
12.128 -0.13 0.123 +0.28
12.152 -0.04 0.063 +0.09
12.131 -0.08 0.068 +0.06
12.117 -0.04 0.039 0.00
Relaxed:
P-1; a 7.594, b 8.152, c 9.803, α 73.3, β 75.2, γ 68.5
Na 2i 0.341 0.455 0.286
B 2i 0.146 0.266 0.651
B 2i 0.255 0.708 0.950
B 2i 0.398 0.205 0.848
B 2i 0.743 0.224 0.496
Sb 2i 0.872 0.907 0.797
F 2i 0.159 0.859 0.006
F 2i 0.294 0.552 0.049
F 2i 0.232 0.216 0.954
F 2i 0.153 0.091 0.704
F 2i 0.336 0.273 0.707
F 2i 0.000 0.388 0.715
F 2i 0.197 0.314 0.507
F 2i 0.214 0.271 0.226
F 2i 0.601 0.326 0.419
F 2i 0.598 0.272 0.160
F 2i 0.899 0.307 0.126
F 2i 0.510 0.025 0.856
F 2i 0.927 0.167 0.398
F 2i 0.774 0.314 0.584
F 2i 0.713 0.061 0.581
F 2i 0.501 0.691 0.146
Na has 8 F at 2.29–2.53 Å; B has 3 or 4 F at 1.34–1.59 Å; Sb has 3 F at 1.88–2.20 Å.
By those neighbours, no two Na share an anion; no two B share an anion; no two Sb share an anion. All the bonds between cations and anions together form sheets.

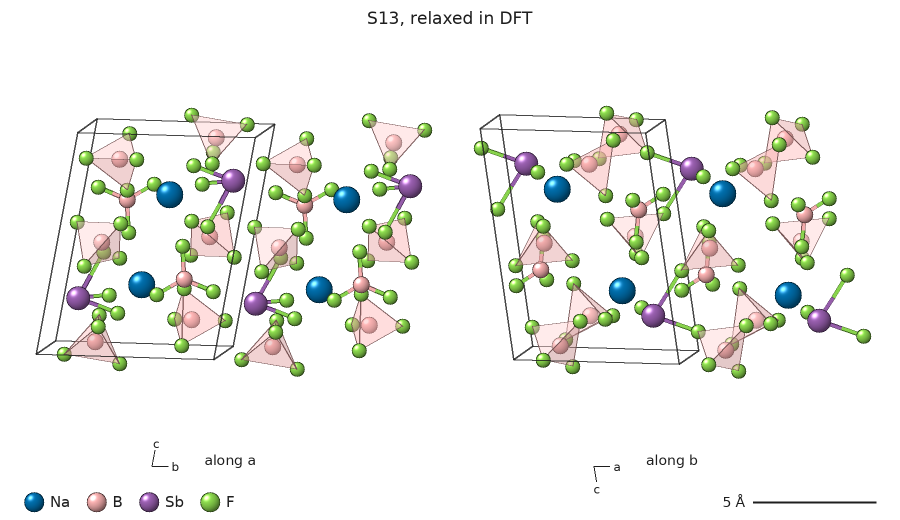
S13, relaxed in DFT, seen along a (left) and along b (right), with its conventional cell outlined. Polyhedra are drawn round B where four to nine neighbours enclose it, and the bonds of Na are left out.

Volume 12.12 Å³/atom. Energy +2.8 meV/atom above DFT's lowest, where the learned potential had +4.9 above its own lowest of these.
On the final k-mesh, 4×3×3, the largest force is 0.042 eV/Å.
The gap is 6.43 eV, and the smallest direct one 6.45 eV.
The valence top lies at k = (0.500, 0.000, 0.000) in the calculated cell's axes, and is, by the weights at the k-mesh's own edge, 64% F p, 24% Sb s and 10% Sb p. Its inverse masses along x, y and z are 0.06, 0.13 and 0.06 per electron mass.
The conduction bottom lies at k = (0.000, 0.000, 0.000) in the calculated cell's axes, and is, by the weights at the k-mesh's own edge, 68% Sb p, 20% F p and 6% F s. Its inverse masses along x, y and z are 0.06, 0.05 and 0.10 per electron mass.
The relaxation and the bands in r²SCAN+rVV10 took 2082 s on 60 CPU cores (Intel(R) Xeon(R) Processor).
In our DFT code, on that code's own k-mesh, r²SCAN without rVV10 gives a gap of 6.47 eV and the hybrid with 49.2% exact exchange 10.64 eV. That share is 1/ε∞, with ε∞ = 2.03 from r²SCAN's linear response for S1, since this one's own ε∞ wasn't calculated. Adding the shift gives 10.60 eV.
The density of states per eV and atom, smeared by 0.1 eV, against the energy in eV from the valence top. An orbital's share counts only what lies in the atoms' spheres. Energies with no states are left out. Columns: total, B s, B p, F p, Sb s, Sb p.
-8.0: 0.12 0.01 0.00 0.05 0.03 0.00
-7.8: 0.08 0.01 0.00 0.05 0.00 0.00
-7.6: 0.34 0.05 0.01 0.21 0.00 0.00
-7.4: 0.04 0.01 0.00 0.03 0.00 0.00
-7.0: 0.07 0.01 0.00 0.04 0.00 0.00
-6.8: 0.32 0.04 0.01 0.20 0.01 0.01
-6.6: 0.12 0.02 0.00 0.08 0.00 0.00
-6.4: 0.31 0.05 0.01 0.20 0.00 0.00
-6.2: 0.30 0.04 0.01 0.19 0.00 0.00
-6.0: 0.19 0.02 0.01 0.12 0.01 0.00
-5.8: 0.29 0.02 0.03 0.19 0.00 0.00
-5.6: 0.42 0.02 0.04 0.29 0.00 0.00
-5.4: 0.55 0.01 0.07 0.37 0.00 0.00
-5.2: 0.66 0.01 0.09 0.45 0.00 0.00
-5.0: 1.01 0.01 0.14 0.70 0.00 0.00
-4.8: 0.75 0.00 0.11 0.53 0.00 0.00
-4.6: 0.58 0.00 0.08 0.41 0.00 0.00
-4.4: 0.57 0.00 0.07 0.39 0.01 0.00
-4.2: 0.21 0.00 0.02 0.14 0.01 0.00
-4.0: 0.25 0.00 0.02 0.18 0.00 0.00
-3.8: 0.18 0.00 0.01 0.13 0.00 0.00
-3.6: 0.10 0.00 0.00 0.07 0.00 0.00
-3.4: 0.43 0.00 0.01 0.32 0.00 0.01
-3.2: 0.69 0.00 0.01 0.51 0.00 0.02
-3.0: 0.86 0.00 0.01 0.65 0.00 0.01
-2.8: 0.68 0.00 0.01 0.52 0.00 0.01
-2.6: 0.61 0.00 0.00 0.48 0.00 0.00
-2.4: 0.80 0.00 0.01 0.63 0.00 0.00
-2.2: 0.82 0.00 0.00 0.66 0.00 0.00
-2.0: 1.02 0.00 0.01 0.83 0.00 0.00
-1.8: 1.21 0.00 0.01 1.01 0.00 0.00
-1.6: 1.36 0.00 0.01 1.13 0.00 0.00
-1.4: 1.47 0.00 0.00 1.24 0.00 0.00
-1.2: 1.39 0.00 0.00 1.18 0.00 0.00
-1.0: 1.19 0.00 0.00 1.02 0.00 0.00
-0.8: 0.72 0.00 0.00 0.62 0.00 0.00
-0.6: 0.47 0.00 0.00 0.41 0.00 0.00
-0.4: 0.26 0.00 0.00 0.22 0.00 0.00
-0.2: 0.12 0.00 0.00 0.07 0.02 0.01
0.0: 0.33 0.00 0.00 0.18 0.07 0.03
0.2: 0.02 0.00 0.00 0.01 0.00 0.00
6.2: 0.01 0.00 0.00 0.00 0.00 0.00
6.4: 0.21 0.00 0.00 0.03 0.00 0.11
6.6: 0.22 0.00 0.00 0.03 0.00 0.11
6.8: 0.02 0.00 0.00 0.00 0.00 0.01
7.0: 0.23 0.00 0.00 0.04 0.00 0.11
7.2: 0.20 0.00 0.00 0.03 0.00 0.09
7.4: 0.01 0.00 0.00 0.00 0.00 0.00
7.8: 0.03 0.00 0.00 0.00 0.00 0.01
8.0: 0.31 0.00 0.01 0.05 0.02 0.10
8.2: 0.11 0.00 0.00 0.02 0.01 0.03
9.4: 0.01 0.00 0.00 0.00 0.00 0.00
9.6: 0.02 0.00 0.00 0.00 0.00 0.00
9.8: 0.03 0.00 0.00 0.00 0.00 0.00
10.0: 0.05 0.00 0.00 0.00 0.00 0.00
10.2: 0.04 0.00 0.00 0.00 0.00 0.00
10.4: 0.07 0.00 0.00 0.01 0.00 0.00
10.6: 0.05 0.00 0.00 0.00 0.00 0.00
10.8: 0.08 0.00 0.00 0.01 0.00 0.00
11.0: 0.11 0.00 0.00 0.01 0.00 0.00
11.2: 0.13 0.00 0.00 0.01 0.00 0.00
11.4: 0.10 0.00 0.00 0.01 0.00 0.00
11.6: 0.11 0.00 0.01 0.01 0.00 0.00
11.8: 0.20 0.01 0.03 0.03 0.00 0.00
12.0: 0.26 0.01 0.06 0.04 0.00 0.00
12.2: 0.24 0.01 0.05 0.03 0.00 0.00
12.4: 0.19 0.00 0.02 0.02 0.00 0.00
12.6: 0.21 0.00 0.02 0.02 0.00 0.00
12.8: 0.22 0.00 0.01 0.03 0.00 0.00
13.0: 0.22 0.00 0.01 0.03 0.00 0.00
13.2: 0.23 0.00 0.02 0.03 0.00 0.00
13.4: 0.32 0.01 0.03 0.04 0.00 0.00
13.6: 0.36 0.01 0.05 0.05 0.00 0.00
13.8: 0.41 0.01 0.06 0.06 0.00 0.00
14.0: 0.40 0.01 0.06 0.06 0.00 0.00

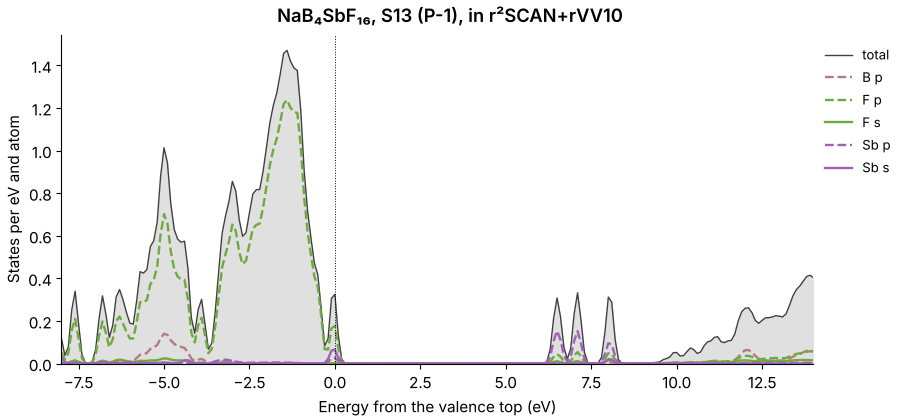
Density of states of S13, smeared by 0.1 eV. The gap on the k-mesh is 6.43 eV. The valence top has most weight on F p, and the conduction bottom on Sb p. No bands along a path were calculated for this cell of 44 atoms.

S1304, an ordered state, has 22 atoms in the cell that was calculated.
Relaxed:
P1; a 4.334, b 4.566, c 14.780, α 83.9, β 83.7, γ 82.5
Na 0.060 0.302 0.167
B 0.229 0.079 0.603
B 0.548 0.805 0.176
B 0.407 0.491 0.786
B 0.824 0.739 0.964
Sb 0.968 0.669 0.405
F 0.864 0.838 0.180
F 0.573 0.683 0.930
F 0.117 0.533 0.825
F 0.987 0.374 0.320
F 0.988 0.944 0.638
F 0.372 0.920 0.251
F 0.925 0.370 0.506
F 0.425 0.556 0.409
F 0.965 0.532 0.021
F 0.521 0.502 0.176
F 0.417 0.965 0.535
F 0.936 0.992 0.945
F 0.448 0.959 0.095
F 0.518 0.706 0.731
F 0.580 0.239 0.804
F 0.305 0.307 0.640
Na has 8 F at 2.30–2.50 Å; B has 3 or 4 F at 1.30–1.41 Å; Sb has 3 F at 1.92–1.99 Å.
By those neighbours, the Na polyhedra share corners with one another and form sheets; no two B share an anion; no two Sb share an anion. All the bonds between cations and anions together form isolated groups and sheets.
Volume 13.04 Å³/atom. Energy +19.5 meV/atom above DFT's lowest, where the learned potential had +17.7 above its own lowest of these.
On the final k-mesh, 6×5×2, the largest force is 0.021 eV/Å.
The gap is 5.84 eV, and the smallest direct one 6.05 eV.
The valence top lies at R, and is, by the weights at the k-mesh's own edge, 54% F p, 24% Sb s and 19% Sb p. Its inverse masses along x, y and z are 0.28, 0.60 and 0.00 per electron mass.
The conduction bottom lies at X, and is, by the weights at the k-mesh's own edge, 60% Sb p, 22% F p, 8% Sb d and 8% F s. Its inverse masses along x, y and z are 0.18, 1.01 and 0.10 per electron mass.
The relaxation and the bands in r²SCAN+rVV10 took 12.52 CPU core-hours.
In our DFT code, on that code's own k-mesh, r²SCAN without rVV10 gives a gap of 5.89 eV and the hybrid with 52.2% exact exchange 9.96 eV. That share is 1/ε∞, with ε∞ = 1.91 from r²SCAN's linear response for this state. Adding the shift gives 9.91 eV.
The r²SCAN and hybrid runs together took 0.98 CPU core-hours.

S15, an ordered state, has 44 atoms in the cell that was calculated.
Relaxed:
P1; a 6.491, b 8.537, c 10.653, α 73.4, β 73.2, γ 87.8
Na 0.609 0.722 0.626
Na 0.886 0.272 0.641
B 0.437 0.793 0.954
B 0.680 0.266 0.980
B 0.454 0.730 0.331
B 0.687 0.126 0.446
B 0.245 0.404 0.798
B 0.049 0.848 0.716
B 0.318 0.229 0.372
B 0.014 0.646 0.405
Sb 0.916 0.652 0.070
Sb 0.147 0.132 0.124
F 0.001 0.009 0.684
F 0.452 0.464 0.724
F 0.789 0.122 0.315
F 0.587 0.618 0.280
F 0.711 0.991 0.545
F 0.241 0.626 0.423
F 0.172 0.299 0.457
F 0.974 0.807 0.383
F 0.725 0.269 0.471
F 0.397 0.848 0.234
F 0.253 0.819 0.653
F 0.130 0.509 0.867
F 0.645 0.427 0.963
F 0.617 0.753 0.007
F 0.263 0.674 0.047
F 0.849 0.217 0.040
F 0.035 0.809 0.873
F 0.490 0.167 0.083
F 0.375 0.946 0.959
F 0.716 0.217 0.864
F 0.461 0.332 0.266
F 0.017 0.585 0.298
F 0.214 0.114 0.334
F 0.882 0.551 0.528
F 0.443 0.118 0.461
F 0.527 0.783 0.420
F 0.899 0.743 0.712
F 0.137 0.355 0.722
F 0.268 0.252 0.907
F 0.484 0.772 0.828
F 0.126 0.351 0.136
F 0.907 0.854 0.114
Na has 6 or 7 F at 2.23–2.44 Å; B has 4 F at 1.34–1.59 Å; Sb has 3 F at 1.91–2.21 Å (uncounted ones from 2.29).
By those neighbours, the Na polyhedra share corners with one another and form isolated groups; the B polyhedra share corners with one another and form isolated groups; no two Sb share an anion. All the bonds between cations and anions together form sheets.
Volume 12.29 Å³/atom. Energy +6.3 meV/atom above DFT's lowest, where the learned potential had +5.0 above its own lowest of these.
On the final k-mesh, 4×3×3, the largest force is 0.017 eV/Å.
The gap is 6.41 eV, and the smallest direct one 6.45 eV.
The valence top lies at k = (0.500, 0.000, 0.000) in the calculated cell's axes, and is, by the weights at the k-mesh's own edge, 58% F p, 26% Sb s and 13% Sb p. Its inverse masses along x, y and z are 0.12, 0.66 and 0.00 per electron mass.
The conduction bottom lies at k = (0.500, -0.333, 0.333) in the calculated cell's axes, and is, by the weights at the k-mesh's own edge, 70% Sb p, 16% F p and 6% F s. Its inverse masses along x, y and z are 0.50, 0.13 and 0.01 per electron mass.
The relaxation and the bands in r²SCAN+rVV10 took 2507 s on 60 CPU cores (Intel(R) Xeon(R) Processor).
In our DFT code, on that code's own k-mesh, r²SCAN without rVV10 gives a gap of 6.49 eV and the hybrid with 49.2% exact exchange 10.57 eV. That share is 1/ε∞, with ε∞ = 2.03 from r²SCAN's linear response for S1, since this one's own ε∞ wasn't calculated. Adding the shift gives 10.48 eV.

S17, an ordered state, has 22 atoms in the cell that was calculated.
Its relaxation, from the learned potential's structure, with the volume in Å³/atom, the pressure in GPa, the largest force in eV/Å and the energy in meV/atom above the last step's:
12.731 +0.96 0.812 +2.74
12.478 +1.37 0.828 +1.94
12.180 +0.02 0.280 +0.40
12.225 +0.01 0.228 +0.47
12.267 +0.04 0.051 +0.11
12.237 -0.01 0.130 +0.09
12.220 +0.02 0.021 0.00
Relaxed:
P1; a 5.232, b 6.601, c 8.897, α 102.4, β 98.1, γ 112.4
Na 0.458 0.977 0.338
B 0.169 0.247 0.595
B 0.726 0.564 0.308
B 0.915 0.025 0.063
B 0.843 0.391 0.960
Sb 0.253 0.828 0.746
F 0.738 0.242 0.810
F 0.168 0.045 0.145
F 0.970 0.731 0.311
F 0.880 0.657 0.608
F 0.408 0.839 0.564
F 0.898 0.168 0.505
F 0.976 0.274 0.065
F 0.693 0.954 0.133
F 0.842 0.902 0.905
F 0.070 0.590 0.975
F 0.717 0.364 0.313
F 0.358 0.232 0.507
F 0.165 0.119 0.710
F 0.497 0.604 0.303
F 0.269 0.479 0.693
F 0.634 0.418 0.027
Na has 8 F at 2.26–2.51 Å; B has 3 or 4 F at 1.31–1.58 Å; Sb has 4 F at 1.91–2.28 Å.
By those neighbours, no two Na share an anion; the B polyhedra share corners with one another and form isolated groups; no two Sb share an anion. All the bonds between cations and anions together form sheets.

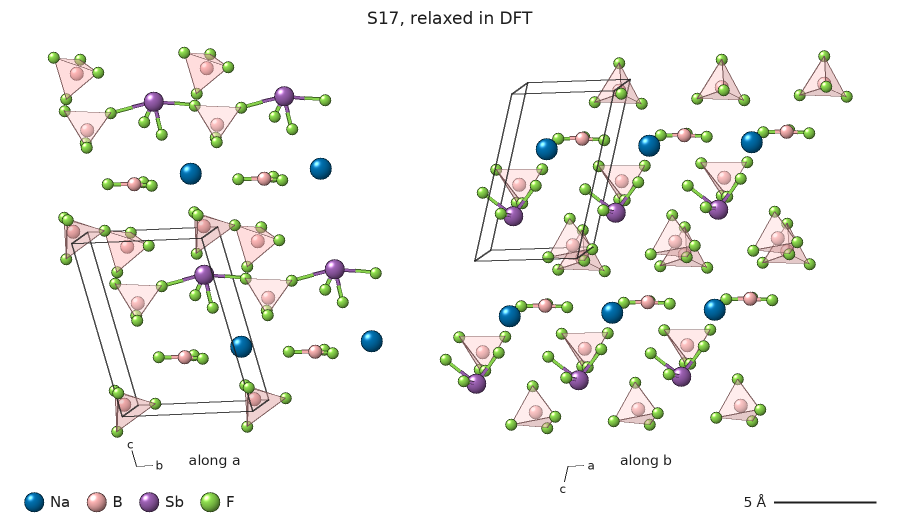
S17, relaxed in DFT, seen along a (left) and along b (right), with its conventional cell outlined. Polyhedra are drawn round B where four to nine neighbours enclose it, and the bonds of Na are left out.

Volume 12.22 Å³/atom. Energy +5.0 meV/atom above DFT's lowest, where the learned potential had +5.1 above its own lowest of these.
On the final k-mesh, 5×4×3, the largest force is 0.022 eV/Å.
The gap is 6.38 eV, and direct.
The valence top lies at X, and is, by the weights at the k-mesh's own edge, 58% F p, 25% Sb s and 14% Sb p. Its inverse masses along x, y and z are 0.46, 0.30 and 0.02 per electron mass.
The conduction bottom lies at X, and is, by the weights at the k-mesh's own edge, 68% Sb p, 16% F p and 7% F s. Its inverse masses along x, y and z are 0.49, 0.84 and 0.07 per electron mass.
The relaxation and the bands in r²SCAN+rVV10 took 816 s on 60 CPU cores (Intel(R) Xeon(R) Processor).
In our DFT code, on that code's own k-mesh, r²SCAN without rVV10 gives a gap of 6.54 eV and the hybrid with 49.2% exact exchange 10.61 eV. That share is 1/ε∞, with ε∞ = 2.03 from r²SCAN's linear response for S1, since this one's own ε∞ wasn't calculated. Adding the shift gives 10.46 eV.
The bands nearest the valence top, in eV from it:
Γ: -1.57 -1.50 -1.44 -1.37 -1.28 -1.24 -1.08 -0.36 6.90 7.36 7.90 8.76 9.89 11.34 11.90 12.20
X: -1.53 -1.47 -1.46 -1.40 -1.33 -1.29 -1.21 0.02 6.41 7.00 8.37 9.89 10.63 10.80 11.82 12.08
Y: -1.55 -1.51 -1.43 -1.40 -1.25 -1.22 -1.07 -0.32 6.89 7.36 7.66 9.62 9.87 10.24 11.96 12.58
Z: -1.50 -1.42 -1.41 -1.36 -1.26 -1.24 -1.07 -0.19 6.45 7.26 8.05 9.82 10.05 10.52 11.56 11.77
R: -1.53 -1.50 -1.42 -1.39 -1.38 -1.33 -1.12 -0.10 6.77 6.85 8.23 9.89 10.48 11.05 11.82 12.12
T: -1.56 -1.40 -1.38 -1.36 -1.25 -1.24 -1.08 -0.19 6.46 7.27 8.03 9.88 10.05 10.56 11.59 11.80
U: -1.57 -1.50 -1.43 -1.39 -1.37 -1.33 -1.12 -0.10 6.77 6.85 8.24 9.86 10.71 10.83 11.76 11.93
V: -1.51 -1.50 -1.46 -1.40 -1.34 -1.32 -1.16 0.02 6.42 7.00 8.32 9.86 10.63 11.24 11.76 11.82
0.5 of the way from Γ to X: -1.53 -1.46 -1.44 -1.40 -1.31 -1.28 -1.15 -0.16 6.67 7.13 8.12 9.37 9.89 11.69 11.84 12.15
0.5 of the way from Y to Γ: -1.56 -1.50 -1.43 -1.39 -1.26 -1.23 -1.08 -0.34 6.90 7.36 7.76 9.12 9.89 10.81 11.95 12.52
0.5 of the way from Γ to Z: -1.50 -1.45 -1.43 -1.37 -1.26 -1.25 -1.07 -0.27 6.65 7.31 7.99 9.22 9.88 11.30 11.59 11.89
0.5 of the way from R to Γ: -1.52 -1.50 -1.45 -1.39 -1.30 -1.28 -1.15 -0.23 6.86 7.04 8.05 9.44 9.89 11.56 11.84 12.24
0.5 of the way from Γ to T: -1.51 -1.45 -1.41 -1.38 -1.26 -1.24 -1.08 -0.27 6.66 7.31 7.96 9.26 9.89 11.27 11.61 11.99
0.5 of the way from U to Γ: -1.53 -1.48 -1.45 -1.38 -1.32 -1.27 -1.14 -0.22 6.86 7.04 8.05 9.45 9.90 11.50 11.82 12.29
0.5 of the way from Γ to V: -1.53 -1.49 -1.44 -1.40 -1.30 -1.27 -1.15 -0.16 6.67 7.14 8.05 9.58 9.90 11.26 11.82 12.31
The density of states per eV and atom, smeared by 0.1 eV, against the energy in eV from the valence top. An orbital's share counts only what lies in the atoms' spheres. Energies with no states are left out. Columns: total, B s, B p, F p, Sb p.
-8.0: 0.25 0.03 0.01 0.15 0.00
-7.8: 0.05 0.01 0.00 0.03 0.00
-7.6: 0.14 0.01 0.00 0.07 0.00
-7.4: 0.05 0.00 0.00 0.02 0.00
-7.2: 0.17 0.03 0.00 0.11 0.00
-7.0: 0.34 0.06 0.00 0.21 0.00
-6.8: 0.17 0.02 0.01 0.10 0.00
-6.6: 0.26 0.04 0.01 0.17 0.00
-6.4: 0.24 0.04 0.01 0.15 0.00
-6.2: 0.35 0.01 0.05 0.24 0.00
-6.0: 0.71 0.01 0.11 0.50 0.00
-5.8: 0.66 0.02 0.08 0.45 0.00
-5.6: 0.81 0.01 0.11 0.56 0.00
-5.4: 0.52 0.00 0.07 0.36 0.00
-5.2: 0.84 0.00 0.12 0.58 0.00
-5.0: 0.67 0.00 0.09 0.47 0.00
-4.8: 0.33 0.00 0.03 0.23 0.00
-4.6: 0.17 0.00 0.02 0.11 0.00
-4.4: 0.11 0.00 0.01 0.08 0.00
-4.2: 0.32 0.00 0.02 0.23 0.00
-4.0: 0.03 0.00 0.00 0.02 0.00
-3.8: 0.18 0.00 0.00 0.13 0.01
-3.6: 0.72 0.00 0.01 0.53 0.02
-3.4: 0.88 0.00 0.01 0.67 0.01
-3.2: 0.91 0.00 0.01 0.70 0.01
-3.0: 0.91 0.00 0.01 0.71 0.01
-2.8: 0.91 0.00 0.01 0.73 0.01
-2.6: 1.19 0.00 0.01 0.97 0.01
-2.4: 0.87 0.00 0.00 0.72 0.00
-2.2: 0.87 0.00 0.00 0.72 0.00
-2.0: 1.18 0.00 0.00 0.99 0.00
-1.8: 1.39 0.00 0.00 1.17 0.00
-1.6: 1.43 0.00 0.00 1.21 0.00
-1.4: 1.59 0.00 0.00 1.36 0.00
-1.2: 0.84 0.00 0.00 0.72 0.00
-1.0: 0.20 0.00 0.00 0.17 0.00
-0.4: 0.05 0.00 0.00 0.02 0.01
-0.2: 0.24 0.00 0.00 0.11 0.03
0.0: 0.15 0.00 0.00 0.07 0.02
0.2: 0.01 0.00 0.00 0.00 0.00
6.4: 0.09 0.00 0.00 0.01 0.04
6.6: 0.20 0.00 0.00 0.03 0.09
6.8: 0.19 0.00 0.00 0.03 0.08
7.0: 0.20 0.00 0.00 0.03 0.08
7.2: 0.17 0.00 0.00 0.03 0.07
7.4: 0.06 0.00 0.00 0.01 0.02
7.6: 0.01 0.00 0.00 0.00 0.00
7.8: 0.06 0.00 0.00 0.01 0.01
8.0: 0.15 0.00 0.00 0.02 0.04
8.2: 0.18 0.00 0.00 0.03 0.05
8.4: 0.06 0.00 0.00 0.01 0.02
8.8: 0.01 0.00 0.00 0.00 0.00
9.2: 0.04 0.00 0.00 0.00 0.00
9.4: 0.04 0.00 0.00 0.00 0.00
9.6: 0.04 0.00 0.01 0.01 0.00
9.8: 0.32 0.00 0.11 0.06 0.00
10.0: 0.25 0.00 0.07 0.04 0.00
10.2: 0.08 0.00 0.00 0.01 0.00
10.4: 0.07 0.00 0.00 0.01 0.00
10.6: 0.09 0.00 0.00 0.01 0.00
10.8: 0.07 0.00 0.00 0.01 0.00
11.0: 0.12 0.00 0.00 0.01 0.00
11.2: 0.15 0.00 0.01 0.02 0.00
11.4: 0.15 0.00 0.01 0.02 0.00
11.6: 0.20 0.01 0.02 0.02 0.00
11.8: 0.24 0.01 0.04 0.03 0.00
12.0: 0.27 0.01 0.05 0.04 0.00
12.2: 0.24 0.01 0.02 0.03 0.00
12.4: 0.20 0.00 0.02 0.02 0.00
12.6: 0.25 0.00 0.02 0.03 0.01
12.8: 0.27 0.00 0.02 0.03 0.01
13.0: 0.28 0.00 0.02 0.03 0.01
13.2: 0.30 0.00 0.02 0.03 0.01
13.4: 0.28 0.00 0.02 0.03 0.01
13.6: 0.36 0.01 0.03 0.04 0.01
13.8: 0.34 0.01 0.03 0.04 0.00
14.0: 0.38 0.01 0.04 0.05 0.01

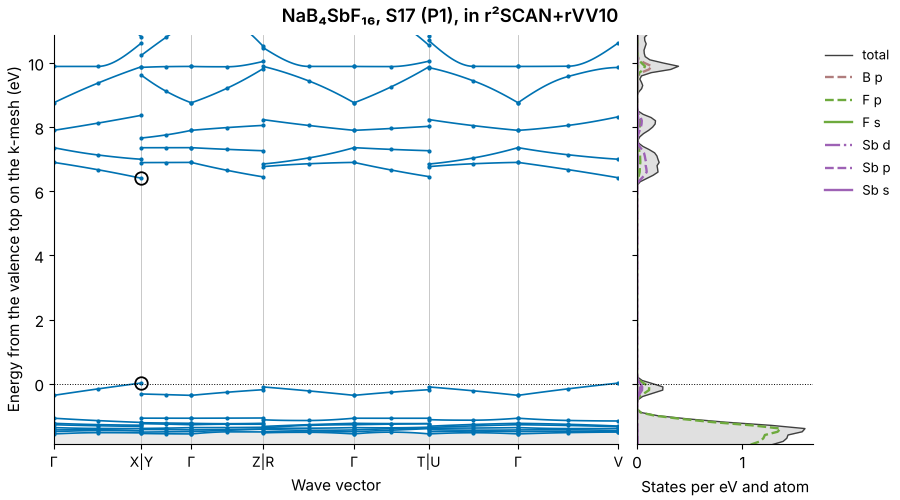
Bands and density of states of S17, in its cell of 22 atoms. The gap is 6.38 eV and direct. The valence top lies at X with most weight on F p, and the conduction bottom at X with most on Sb p. Dots are calculated levels and lines join them in order of energy; only 16 bands round the valence top were kept, and any others lie in the grey areas. Rings mark the band edges.

S173, an ordered state, has 44 atoms in the cell that was calculated.
Relaxed:
P21; a 7.816, b 6.716, c 11.105, α 90.0, β 109.9, γ 90.0
Na 2a 0.945 0.628 0.241
B 2a 0.336 0.901 0.453
B 2a 0.835 0.704 0.895
B 2a 0.880 0.744 0.537
B 2a 0.422 0.601 0.089
Sb 2a 0.687 0.098 0.236
F 2a 0.774 0.346 0.195
F 2a 0.133 0.459 0.814
F 2a 0.587 0.907 0.867
F 2a 0.258 0.135 0.428
F 2a 0.568 0.704 0.170
F 2a 0.205 0.798 0.363
F 2a 0.106 0.426 0.407
F 2a 0.085 0.346 0.148
F 2a 0.496 0.922 0.434
F 2a 0.273 0.076 0.185
F 2a 0.261 0.697 0.059
F 2a 0.956 0.135 0.411
F 2a 0.534 0.075 0.033
F 2a 0.831 0.749 0.406
F 2a 0.123 0.177 0.981
F 2a 0.346 0.867 0.575
Na has 7 F at 2.27–2.57 Å; B has 3 or 4 F at 1.31–1.52 Å; Sb has 3 F at 1.92–2.16 Å.
By those neighbours, no two Na share an anion; no two B share an anion; no two Sb share an anion. All the bonds between cations and anions together form sheets.
Volume 12.46 Å³/atom. Energy +8.5 meV/atom above DFT's lowest, where the learned potential had +8.0 above its own lowest of these.
On the final k-mesh, 4×3×3, the largest force is 0.035 eV/Å.
The gap is 6.58 eV, and direct to within 0.005 eV.
The valence top lies at k = (0.000, 0.000, 0.000) in the calculated cell's axes, and is, by the weights at the k-mesh's own edge, 59% F p, 25% Sb s and 13% Sb p. Its inverse masses along x, y and z are 0.01, 0.16 and 0.44 per electron mass.
The conduction bottom lies at k = (0.000, 0.333, 0.000) in the calculated cell's axes, and is, by the weights at the k-mesh's own edge, 67% Sb p, 18% F p and 7% F s. Its inverse masses along x, y and z are 0.00, 0.21 and 0.13 per electron mass.
The relaxation and the bands in r²SCAN+rVV10 took 85.58 CPU core-hours.
In our DFT code, on that code's own k-mesh, r²SCAN without rVV10 gives a gap of 6.61 eV and the hybrid with 49.2% exact exchange 10.71 eV. That share is 1/ε∞, with ε∞ = 2.03 from r²SCAN's linear response for S1, since this one's own ε∞ wasn't calculated. Adding the shift gives 10.68 eV.

S18, an ordered state, has 22 atoms in the cell that was calculated.
Its relaxation, from the learned potential's structure, with the volume in Å³/atom, the pressure in GPa, the largest force in eV/Å and the energy in meV/atom above the last step's:
12.339 +1.12 0.806 +2.78
12.094 +1.47 0.821 +2.04
11.892 -0.15 0.276 +0.51
11.923 -0.19 0.223 +0.71
11.962 +0.07 0.065 +0.01
11.933 -0.04 0.035 0.00
Relaxed:
P1; a 6.446, b 6.764, c 6.793, α 73.0, β 68.0, γ 82.7
Na 0.062 0.070 0.908
B 0.198 0.237 0.304
B 0.640 0.039 0.713
B 0.626 0.424 0.097
B 0.229 0.632 0.660
Sb 0.777 0.619 0.484
F 0.682 0.204 0.530
F 0.727 0.060 0.861
F 0.287 0.430 0.732
F 0.607 0.546 0.237
F 0.134 0.172 0.528
F 0.464 0.252 0.229
F 0.123 0.434 0.231
F 0.174 0.101 0.205
F 0.871 0.835 0.221
F 0.134 0.653 0.497
F 0.421 0.983 0.808
F 0.101 0.724 0.818
F 0.443 0.750 0.535
F 0.833 0.334 0.031
F 0.772 0.859 0.625
F 0.560 0.532 0.924
Na has 7 F at 2.21–2.55 Å; B has 4 F at 1.35–1.61 Å; Sb has 3 F at 1.89–2.16 Å.
By those neighbours, no two Na share an anion; the B polyhedra share corners with one another and form isolated groups; no two Sb share an anion. All the bonds between cations and anions together form sheets.

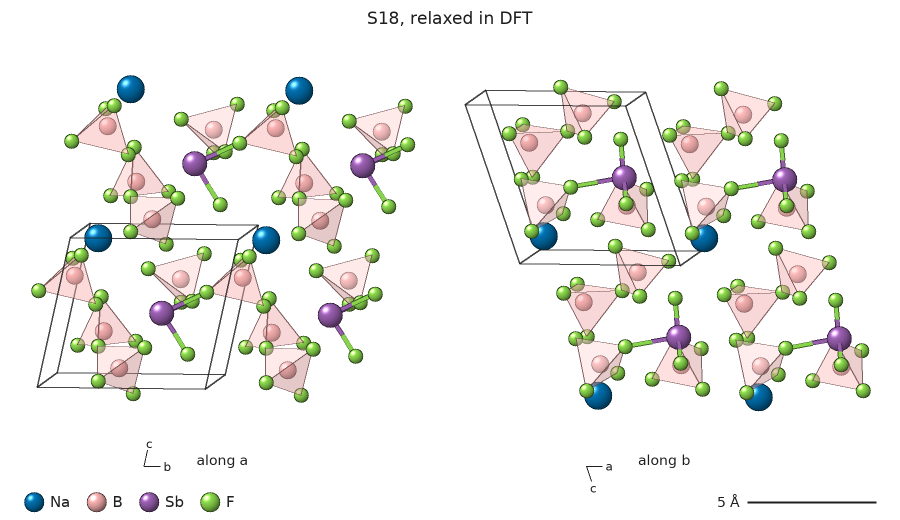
S18, relaxed in DFT, seen along a (left) and along b (right), with its conventional cell outlined. Polyhedra are drawn round B, and the bonds of Na are left out.

Volume 11.93 Å³/atom. Energy +3.0 meV/atom above DFT's lowest, where the learned potential had +5.1 above its own lowest of these.
On the final k-mesh, 4×4×4, the largest force is 0.034 eV/Å.
The gap is 6.30 eV, and direct to within 0.005 eV.
The valence top lies at R, and is, by the weights at the k-mesh's own edge, 67% F p, 24% Sb s and 8% Sb p. Its inverse masses along x, y and z are 0.43, 0.37 and 0.39 per electron mass.
The conduction bottom lies at R, and is, by the weights at the k-mesh's own edge, 68% Sb p, 19% F p and 6% F s. Its inverse masses along x, y and z are 0.30, 0.13 and 0.12 per electron mass.
The relaxation and the bands in r²SCAN+rVV10 took 607 s on 60 CPU cores (Intel(R) Xeon(R) Processor).
In our DFT code, on that code's own k-mesh, r²SCAN without rVV10 gives a gap of 6.47 eV and the hybrid with 49.2% exact exchange 10.68 eV. That share is 1/ε∞, with ε∞ = 2.03 from r²SCAN's linear response for S1, since this one's own ε∞ wasn't calculated. Adding the shift gives 10.51 eV.
The bands nearest the valence top, in eV from it:
Γ: -1.30 -1.25 -1.22 -1.21 -1.05 -0.87 -0.82 -0.47 6.65 6.79 7.74 9.24 12.10 12.54 12.60 12.93
X: -1.32 -1.28 -1.21 -1.16 -1.08 -0.90 -0.80 -0.26 6.32 6.70 7.83 10.56 10.71 12.16 12.47 13.01
Y: -1.30 -1.25 -1.17 -1.16 -1.07 -0.95 -0.79 -0.30 6.53 6.79 7.46 10.58 10.68 12.30 12.79 12.99
Z: -1.32 -1.21 -1.17 -1.15 -1.06 -0.92 -0.81 -0.25 6.40 6.80 7.71 10.69 10.77 12.13 12.56 12.93
R: -1.36 -1.28 -1.13 -1.04 -1.02 -0.98 -0.83 0.00 6.30 6.58 7.65 11.04 11.26 11.88 12.17 12.60
T: -1.34 -1.24 -1.17 -1.11 -1.02 -0.98 -0.81 -0.10 6.34 6.79 7.60 10.74 11.15 12.01 12.26 12.79
U: -1.33 -1.26 -1.21 -1.10 -1.03 -0.93 -0.82 -0.14 6.33 6.58 7.79 10.85 11.06 12.00 12.45 12.56
V: -1.29 -1.24 -1.18 -1.11 -1.05 -0.97 -0.81 -0.14 6.33 6.64 7.61 11.00 11.59 11.68 11.94 12.56
0.5 of the way from Γ to X: -1.32 -1.26 -1.23 -1.18 -1.07 -0.89 -0.81 -0.37 6.49 6.73 7.79 9.67 11.73 12.14 12.68 12.80
0.5 of the way from Y to Γ: -1.31 -1.25 -1.21 -1.17 -1.05 -0.90 -0.80 -0.39 6.59 6.79 7.58 9.69 11.63 12.36 12.71 12.98
0.5 of the way from Γ to Z: -1.30 -1.26 -1.22 -1.12 -1.07 -0.89 -0.82 -0.36 6.53 6.79 7.72 9.71 11.78 12.18 12.60 12.94
0.5 of the way from R to Γ: -1.31 -1.28 -1.20 -1.12 -1.05 -0.91 -0.82 -0.23 6.42 6.72 7.69 9.88 11.85 12.23 12.62 12.76
0.5 of the way from Γ to T: -1.31 -1.27 -1.21 -1.13 -1.05 -0.90 -0.82 -0.28 6.48 6.79 7.67 9.79 11.87 12.19 12.64 12.76
0.5 of the way from U to Γ: -1.32 -1.26 -1.22 -1.10 -1.06 -0.91 -0.81 -0.30 6.45 6.71 7.76 9.80 11.80 12.16 12.62 12.81
0.5 of the way from Γ to V: -1.28 -1.27 -1.21 -1.16 -1.07 -0.91 -0.81 -0.30 6.47 6.72 7.64 10.05 11.72 12.02 12.47 12.71
The density of states per eV and atom, smeared by 0.1 eV, against the energy in eV from the valence top. An orbital's share counts only what lies in the atoms' spheres. Energies with no states are left out. Columns: total, B s, B p, F p, Sb s, Sb p.
-8.0: 0.33 0.05 0.02 0.20 0.00 0.00
-7.8: 0.10 0.01 0.01 0.06 0.00 0.00
-7.4: 0.07 0.01 0.00 0.04 0.00 0.00
-7.2: 0.12 0.02 0.00 0.07 0.00 0.00
-7.0: 0.21 0.03 0.00 0.14 0.00 0.00
-6.8: 0.19 0.03 0.01 0.12 0.00 0.00
-6.6: 0.31 0.04 0.01 0.19 0.01 0.00
-6.4: 0.24 0.03 0.01 0.15 0.01 0.00
-6.2: 0.18 0.02 0.01 0.11 0.01 0.00
-6.0: 0.16 0.01 0.01 0.10 0.00 0.00
-5.8: 0.46 0.02 0.05 0.31 0.00 0.00
-5.6: 0.74 0.02 0.09 0.50 0.00 0.01
-5.4: 0.72 0.01 0.09 0.50 0.00 0.00
-5.2: 0.72 0.01 0.10 0.50 0.00 0.00
-5.0: 0.98 0.00 0.14 0.69 0.00 0.00
-4.8: 0.79 0.00 0.12 0.56 0.00 0.00
-4.6: 0.40 0.00 0.04 0.27 0.02 0.00
-4.4: 0.08 0.00 0.01 0.05 0.00 0.00
-4.2: 0.09 0.00 0.01 0.07 0.00 0.00
-4.0: 0.34 0.00 0.02 0.25 0.00 0.00
-3.8: 0.25 0.00 0.01 0.18 0.00 0.01
-3.6: 0.46 0.00 0.01 0.33 0.00 0.02
-3.4: 0.64 0.00 0.01 0.48 0.00 0.01
-3.2: 0.63 0.00 0.01 0.48 0.00 0.00
-3.0: 0.80 0.00 0.01 0.62 0.00 0.01
-2.8: 0.76 0.00 0.01 0.59 0.00 0.00
-2.6: 0.73 0.00 0.00 0.58 0.00 0.00
-2.4: 0.80 0.00 0.00 0.64 0.00 0.00
-2.2: 0.98 0.00 0.01 0.80 0.00 0.00
-2.0: 1.17 0.00 0.01 0.96 0.00 0.00
-1.8: 1.42 0.00 0.01 1.19 0.00 0.00
-1.6: 1.27 0.00 0.00 1.07 0.00 0.00
-1.4: 1.37 0.00 0.00 1.16 0.00 0.00
-1.2: 1.34 0.00 0.00 1.15 0.00 0.00
-1.0: 0.93 0.00 0.00 0.80 0.00 0.00
-0.8: 0.53 0.00 0.00 0.46 0.00 0.00
-0.6: 0.05 0.00 0.00 0.04 0.00 0.00
-0.4: 0.10 0.00 0.00 0.06 0.02 0.01
-0.2: 0.26 0.00 0.00 0.15 0.05 0.02
0.0: 0.08 0.00 0.00 0.05 0.02 0.01
6.2: 0.07 0.00 0.00 0.01 0.00 0.03
6.4: 0.30 0.00 0.00 0.04 0.00 0.14
6.6: 0.33 0.00 0.00 0.05 0.00 0.16
6.8: 0.20 0.00 0.00 0.03 0.00 0.10
7.0: 0.01 0.00 0.00 0.00 0.00 0.01
7.4: 0.03 0.00 0.00 0.01 0.00 0.01
7.6: 0.24 0.00 0.00 0.04 0.01 0.08
7.8: 0.17 0.00 0.00 0.03 0.01 0.06
8.0: 0.01 0.00 0.00 0.00 0.00 0.00
9.2: 0.01 0.00 0.00 0.00 0.00 0.00
9.6: 0.03 0.00 0.00 0.00 0.00 0.00
9.8: 0.05 0.00 0.00 0.00 0.00 0.00
10.0: 0.03 0.00 0.00 0.00 0.00 0.00
10.2: 0.02 0.00 0.00 0.00 0.00 0.00
10.4: 0.07 0.00 0.00 0.01 0.00 0.00
10.6: 0.11 0.00 0.00 0.01 0.00 0.00
10.8: 0.10 0.00 0.00 0.01 0.00 0.00
11.0: 0.09 0.00 0.00 0.01 0.00 0.00
11.2: 0.10 0.00 0.00 0.01 0.00 0.00
11.4: 0.13 0.00 0.01 0.01 0.00 0.00
11.6: 0.14 0.00 0.01 0.01 0.00 0.00
11.8: 0.22 0.00 0.02 0.03 0.00 0.00
12.0: 0.19 0.00 0.02 0.02 0.00 0.00
12.2: 0.19 0.00 0.03 0.02 0.00 0.00
12.4: 0.21 0.00 0.03 0.03 0.00 0.00
12.6: 0.31 0.01 0.05 0.04 0.00 0.00
12.8: 0.34 0.01 0.04 0.04 0.00 0.01
13.0: 0.29 0.00 0.02 0.04 0.00 0.01
13.2: 0.29 0.00 0.03 0.04 0.00 0.00
13.4: 0.26 0.00 0.03 0.03 0.00 0.00
13.6: 0.34 0.01 0.04 0.05 0.00 0.00
13.8: 0.36 0.01 0.04 0.05 0.00 0.00
14.0: 0.41 0.01 0.06 0.05 0.00 0.00

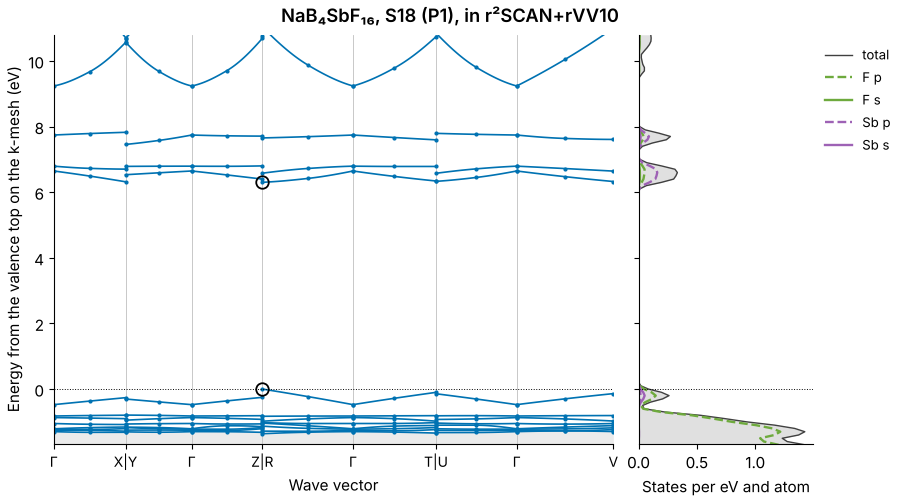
Bands and density of states of S18, in its cell of 22 atoms. The gap is 6.30 eV and direct. The valence top lies at R with most weight on F p, and the conduction bottom at R with most on Sb p. Dots are calculated levels and lines join them in order of energy; only 16 bands round the valence top were kept, and any others lie in the grey areas. Rings mark the band edges.

S182, an ordered state, has 44 atoms in the cell that was calculated.
Relaxed:
P1; a 7.051, b 7.563, c 10.625, α 91.6, β 91.1, γ 90.5
Na 0.420 0.731 0.243
Na 0.922 0.215 0.733
B 0.383 0.364 0.075
B 0.631 0.905 0.572
B 0.163 0.034 0.421
B 0.885 0.572 0.938
B 0.191 0.934 0.937
B 0.470 0.385 0.444
B 0.968 0.590 0.577
B 0.711 0.036 0.070
Sb 0.933 0.487 0.258
Sb 0.408 0.451 0.764
F 0.219 0.960 0.058
F 0.239 0.266 0.705
F 0.727 0.650 0.243
F 0.613 0.286 0.750
F 0.833 0.695 0.635
F 0.540 0.285 0.130
F 0.351 0.482 0.368
F 0.998 0.478 0.854
F 0.102 0.674 0.215
F 0.218 0.319 0.134
F 0.860 0.094 0.135
F 0.264 0.968 0.327
F 0.766 0.028 0.584
F 0.300 0.827 0.872
F 0.701 0.589 0.892
F 0.921 0.413 0.579
F 0.407 0.546 0.070
F 0.032 0.151 0.396
F 0.648 0.367 0.394
F 0.591 0.837 0.459
F 0.069 0.035 0.876
F 0.147 0.623 0.627
F 0.522 0.872 0.667
F 0.876 0.465 0.050
F 0.970 0.639 0.443
F 0.589 0.929 0.123
F 0.693 0.065 0.949
F 0.492 0.486 0.564
F 0.394 0.221 0.471
F 0.367 0.297 0.944
F 0.960 0.735 0.972
F 0.173 0.962 0.532
Na has 6 or 7 F at 2.24–2.67 Å; B has 3 or 4 F at 1.31–1.48 Å; Sb has 4 F at 1.92–2.28 Å.
By those neighbours, no two Na share an anion; no two B share an anion; no two Sb share an anion. All the bonds between cations and anions together form a three-dimensional network.
Volume 12.87 Å³/atom. Energy +10.6 meV/atom above DFT's lowest, where the learned potential had +8.2 above its own lowest of these.
On the final k-mesh, 4×3×2, the largest force is 0.041 eV/Å.
The gap is 6.44 eV, and the smallest direct one 6.45 eV.
The valence top lies at k = (0.000, 0.000, 0.000) in the calculated cell's axes, and is, by the weights at the k-mesh's own edge, 57% F p, 26% Sb s and 14% Sb p. Its inverse masses along x, y and z are 0.12, 0.02 and 0.44 per electron mass.
The conduction bottom lies at k = (0.500, 0.000, 0.500) in the calculated cell's axes, and is, by the weights at the k-mesh's own edge, 67% Sb p, 20% F p and 6% F s. Its inverse masses along x, y and z are 0.14, 0.12 and 0.18 per electron mass.
The relaxation and the bands in r²SCAN+rVV10 took 43.83 CPU core-hours.
In our DFT code, on that code's own k-mesh, r²SCAN without rVV10 gives a gap of 6.48 eV and the hybrid with 49.2% exact exchange 10.53 eV. That share is 1/ε∞, with ε∞ = 2.03 from r²SCAN's linear response for S1, since this one's own ε∞ wasn't calculated. Adding the shift gives 10.49 eV.

S2, an ordered state, has 44 atoms in the cell that was calculated.
Its relaxation, from the learned potential's structure, with the volume in Å³/atom, the pressure in GPa, the largest force in eV/Å and the energy in meV/atom above the last step's:
12.245 +1.15 0.705 +2.67
12.001 +1.50 0.715 +2.00
11.835 -0.23 0.259 +0.60
11.855 -0.24 0.152 +0.46
11.865 -0.01 0.125 +0.28
11.836 +0.05 0.089 +0.14
11.817 -0.09 0.056 +0.04
11.818 -0.04 0.055 +0.04
11.833 -0.04 0.033 0.00
Relaxed:
P1; a 6.419, b 8.546, c 10.793, α 111.8, β 106.9, γ 91.1
Na 0.728 0.742 0.356
Na 0.439 0.256 0.344
B 0.569 0.765 0.024
B 0.320 0.295 0.022
B 0.176 0.766 0.641
B 0.880 0.167 0.574
B 0.904 0.323 0.268
B 0.193 0.840 0.253
B 0.336 0.254 0.644
B 0.561 0.665 0.583
Sb 0.000 0.621 0.883
Sb 0.770 0.130 0.906
F 0.270 0.979 0.236
F 0.856 0.475 0.259
F 0.892 0.155 0.700
F 0.055 0.659 0.672
F 0.744 0.036 0.459
F 0.313 0.647 0.556
F 0.433 0.241 0.545
F 0.634 0.828 0.610
F 0.851 0.324 0.576
F 0.323 0.887 0.755
F 0.005 0.855 0.287
F 0.107 0.333 0.359
F 0.297 0.413 0.965
F 0.637 0.926 0.042
F 0.690 0.646 0.952
F 0.142 0.156 0.944
F 0.342 0.717 0.927
F 0.515 0.216 0.006
F 0.572 0.745 0.143
F 0.341 0.358 0.162
F 0.295 0.412 0.713
F 0.644 0.619 0.696
F 0.446 0.178 0.734
F 0.583 0.551 0.460
F 0.114 0.139 0.560
F 0.044 0.820 0.546
F 0.349 0.779 0.331
F 0.740 0.235 0.282
F 0.926 0.207 0.122
F 0.119 0.692 0.100
F 0.834 0.367 0.948
F 0.979 0.857 0.924
Na has 6 or 7 F at 2.21–2.59 Å; B has 4 F at 1.35–1.59 Å; Sb has 3 F at 1.91–2.20 Å (uncounted ones from 2.29).
By those neighbours, the Na polyhedra share corners with one another and form isolated groups; the B polyhedra share corners with one another and form isolated groups; no two Sb share an anion. All the bonds between cations and anions together form sheets.

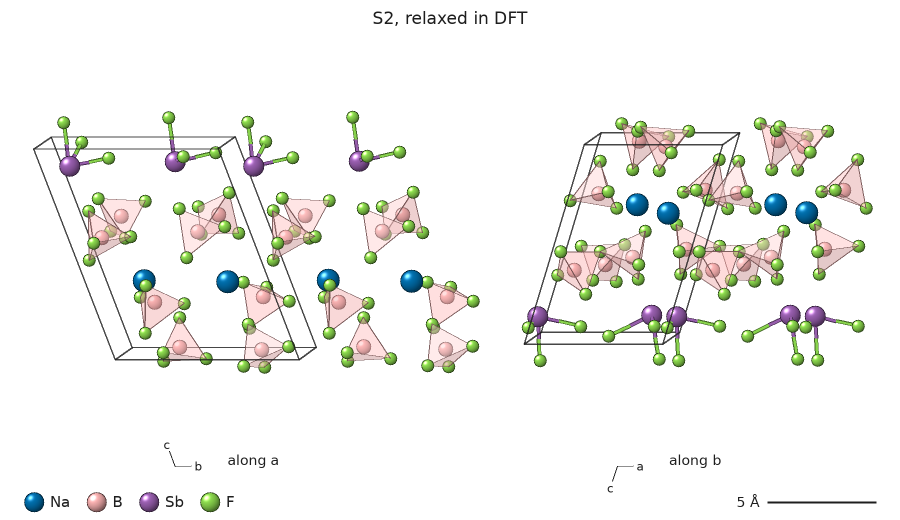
S2, relaxed in DFT, seen along a (left) and along b (right), with its conventional cell outlined. Polyhedra are drawn round B, and the bonds of Na are left out.

Volume 11.83 Å³/atom. Energy +0.8 meV/atom above DFT's lowest, where the learned potential had +1.0 above its own lowest of these.
On the final k-mesh, 4×3×3, the largest force is 0.031 eV/Å.
The gap is 6.43 eV, and direct.
The valence top lies at k = (0.500, 0.000, 0.333) in the calculated cell's axes, and is, by the weights at the k-mesh's own edge, 60% F p, 25% Sb s and 12% Sb p. Its inverse masses along x, y and z are 0.07, 0.50 and 0.02 per electron mass.
The conduction bottom lies at k = (0.500, 0.000, 0.333) in the calculated cell's axes, and is, by the weights at the k-mesh's own edge, 70% Sb p, 14% F p and 7% F s. Its inverse masses along x, y and z are 0.66, 0.20 and 0.01 per electron mass.
The relaxation and the bands in r²SCAN+rVV10 took 3141 s on 60 CPU cores (Intel(R) Xeon(R) Processor).
In our DFT code, on that code's own k-mesh, r²SCAN without rVV10 gives a gap of 6.53 eV and the hybrid with 49.2% exact exchange 10.62 eV. That share is 1/ε∞, with ε∞ = 2.03 from r²SCAN's linear response for S1, since this one's own ε∞ wasn't calculated. Adding the shift gives 10.52 eV.
The density of states per eV and atom, smeared by 0.1 eV, against the energy in eV from the valence top. An orbital's share counts only what lies in the atoms' spheres. Energies with no states are left out. Columns: total, B p, F p, Sb p.
-8.0: 0.10 0.00 0.06 0.00
-7.8: 0.28 0.01 0.17 0.00
-7.6: 0.12 0.01 0.07 0.00
-7.4: 0.07 0.00 0.05 0.00
-7.2: 0.08 0.00 0.05 0.00
-7.0: 0.16 0.00 0.10 0.00
-6.8: 0.10 0.00 0.06 0.00
-6.6: 0.17 0.01 0.10 0.00
-6.4: 0.31 0.01 0.19 0.00
-6.2: 0.29 0.01 0.19 0.00
-6.0: 0.20 0.01 0.13 0.00
-5.8: 0.19 0.02 0.12 0.00
-5.6: 0.57 0.06 0.39 0.01
-5.4: 0.70 0.09 0.48 0.00
-5.2: 0.75 0.10 0.52 0.00
-5.0: 0.76 0.10 0.53 0.00
-4.8: 0.87 0.13 0.62 0.00
-4.6: 0.60 0.09 0.43 0.00
-4.4: 0.41 0.04 0.28 0.01
-4.2: 0.11 0.01 0.07 0.00
-4.0: 0.19 0.01 0.13 0.00
-3.8: 0.24 0.02 0.17 0.00
-3.6: 0.23 0.01 0.16 0.01
-3.4: 0.53 0.01 0.38 0.01
-3.2: 0.73 0.01 0.55 0.01
-3.0: 0.69 0.01 0.53 0.01
-2.8: 0.64 0.01 0.50 0.00
-2.6: 0.74 0.01 0.59 0.00
-2.4: 0.78 0.01 0.62 0.00
-2.2: 0.80 0.01 0.65 0.00
-2.0: 0.98 0.01 0.80 0.00
-1.8: 1.28 0.01 1.06 0.00
-1.6: 1.47 0.00 1.23 0.00
-1.4: 1.26 0.00 1.07 0.00
-1.2: 1.49 0.00 1.26 0.00
-1.0: 1.14 0.00 0.98 0.00
-0.8: 0.99 0.00 0.85 0.00
-0.6: 0.36 0.00 0.30 0.00
-0.4: 0.18 0.00 0.11 0.01
-0.2: 0.15 0.00 0.08 0.01
0.0: 0.12 0.00 0.06 0.01
0.2: 0.01 0.00 0.00 0.00
6.4: 0.09 0.00 0.01 0.04
6.6: 0.29 0.01 0.03 0.14
6.8: 0.24 0.01 0.03 0.12
7.0: 0.25 0.01 0.03 0.13
7.2: 0.04 0.00 0.01 0.02
7.6: 0.02 0.00 0.00 0.01
7.8: 0.12 0.00 0.02 0.04
8.0: 0.09 0.00 0.02 0.03
8.2: 0.07 0.00 0.01 0.02
8.4: 0.09 0.00 0.02 0.03
8.6: 0.06 0.00 0.01 0.02
8.8: 0.01 0.00 0.00 0.00
9.2: 0.01 0.00 0.00 0.00
9.4: 0.01 0.00 0.00 0.00
9.6: 0.04 0.00 0.00 0.00
9.8: 0.04 0.00 0.00 0.00
10.0: 0.05 0.00 0.00 0.00
10.2: 0.02 0.00 0.00 0.00
10.4: 0.04 0.00 0.00 0.00
10.6: 0.12 0.00 0.01 0.00
10.8: 0.09 0.00 0.01 0.00
11.0: 0.04 0.00 0.00 0.00
11.2: 0.10 0.00 0.01 0.00
11.4: 0.10 0.00 0.01 0.00
11.6: 0.12 0.00 0.01 0.00
11.8: 0.17 0.01 0.02 0.00
12.0: 0.17 0.01 0.02 0.00
12.2: 0.14 0.01 0.02 0.00
12.4: 0.24 0.03 0.03 0.00
12.6: 0.28 0.04 0.04 0.00
12.8: 0.25 0.03 0.04 0.00
13.0: 0.24 0.02 0.03 0.00
13.2: 0.29 0.03 0.04 0.00
13.4: 0.35 0.05 0.05 0.00
13.6: 0.34 0.05 0.05 0.00
13.8: 0.34 0.05 0.05 0.00
14.0: 0.37 0.06 0.05 0.00

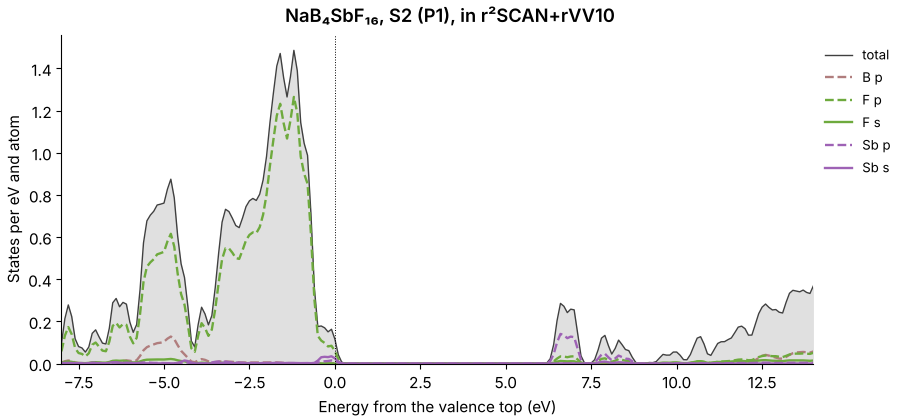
Density of states of S2, smeared by 0.1 eV. The gap on the k-mesh is 6.43 eV. The valence top has most weight on F p, and the conduction bottom on Sb p. No bands along a path were calculated for this cell of 44 atoms.

S420, an ordered state, has 22 atoms in the cell that was calculated.
Relaxed:
P1; a 6.335, b 6.596, c 8.513, α 89.8, β 70.1, γ 65.1
Na 0.419 0.883 0.983
B 0.751 0.024 0.637
B 0.343 0.746 0.416
B 0.943 0.724 0.050
B 0.911 0.278 0.305
Sb 0.027 0.348 0.740
F 0.870 0.089 0.732
F 0.156 0.160 0.226
F 0.134 0.156 0.894
F 0.291 0.611 0.521
F 0.902 0.578 0.159
F 0.690 0.506 0.902
F 0.753 0.254 0.249
F 0.082 0.585 0.871
F 0.826 0.416 0.448
F 0.369 0.917 0.473
F 0.394 0.699 0.255
F 0.105 0.797 0.071
F 0.710 0.845 0.703
F 0.725 0.896 0.050
F 0.918 0.958 0.468
F 0.529 0.208 0.653
Na has 7 F at 2.19–2.60 Å; B has 3 or 4 F at 1.30–1.53 Å; Sb has 3 F at 1.91–2.14 Å.
By those neighbours, no two Na share an anion; no two B share an anion; no two Sb share an anion. All the bonds between cations and anions together form sheets.
Volume 13.60 Å³/atom. Energy +14.5 meV/atom above DFT's lowest, where the learned potential had +11.1 above its own lowest of these.
On the final k-mesh, 5×4×3, the largest force is 0.033 eV/Å.
The gap is 6.71 eV, and the smallest direct one 6.72 eV.
The valence top lies at T, and is, by the weights at the k-mesh's own edge, 59% F p, 24% Sb s and 14% Sb p. Its inverse masses along x, y and z are 0.05, 0.06 and 0.03 per electron mass.
The conduction bottom lies at Y, and is, by the weights at the k-mesh's own edge, 63% Sb p, 21% F p, 7% F s and 4% Sb d. Its inverse masses along x, y and z are 0.34, 0.45 and 0.18 per electron mass.
The relaxation and the bands in r²SCAN+rVV10 took 17.9 CPU core-hours.
In our DFT code, on that code's own k-mesh, r²SCAN without rVV10 gives a gap of 6.80 eV and the hybrid with 49.2% exact exchange 10.87 eV. That share is 1/ε∞, with ε∞ = 2.03 from r²SCAN's linear response for S1, since this one's own ε∞ wasn't calculated. Adding the shift gives 10.78 eV.

S59, an ordered state, has 44 atoms in the cell that was calculated.
Its relaxation, from the learned potential's structure, with the volume in Å³/atom, the pressure in GPa, the largest force in eV/Å and the energy in meV/atom above the last step's:
12.745 +0.98 0.742 +2.94
12.492 +1.32 0.740 +2.26
12.303 -0.39 0.282 +1.46
12.407 -0.32 0.214 +1.09
12.386 +0.15 0.067 +0.76
12.368 +0.01 0.087 +0.69
12.347 -0.16 0.084 +0.57
12.309 -0.17 0.121 +0.50
12.263 -0.12 0.138 +0.40
12.212 -0.42 0.377 +0.30
12.256 +0.16 0.189 +0.22
12.222 -0.25 0.301 +0.14
12.239 +0.02 0.297 +0.28
12.236 -0.03 0.176 +0.18
12.220 +0.12 0.202 +0.10
12.167 -0.35 0.367 +0.36
12.206 +0.09 0.140 +0.09
12.218 -0.20 0.249 +0.09
12.218 -0.02 0.113 +0.04
12.214 -0.05 0.221 +0.05
12.214 -0.03 0.103 +0.03
12.206 -0.04 0.138 +0.05
12.209 0.00 0.048 +0.01
12.213 -0.02 0.043 +0.01
12.208 -0.05 0.020 0.00
Relaxed:
P21; a 6.773, b 8.937, c 9.406, α 90.0, β 109.4, γ 90.0
Na 2a 0.202 0.478 0.035
B 2a 0.972 0.252 0.751
B 2a 0.347 0.431 0.555
B 2a 0.920 0.260 0.228
B 2a 0.339 0.065 0.096
Sb 2a 0.288 0.036 0.599
F 2a 0.390 0.288 0.628
F 2a 0.822 0.285 0.616
F 2a 0.207 0.663 0.872
F 2a 0.628 0.710 0.908
F 2a 0.459 0.967 0.060
F 2a 0.002 0.871 0.840
F 2a 0.895 0.192 0.856
F 2a 0.861 0.965 0.479
F 2a 0.600 0.919 0.579
F 2a 0.897 0.621 0.282
F 2a 0.775 0.336 0.302
F 2a 0.501 0.550 0.207
F 2a 0.477 0.537 0.647
F 2a 0.884 0.862 0.193
F 2a 0.073 0.193 0.345
F 2a 0.166 0.020 0.117
Na has 7 F at 2.23–2.63 Å (uncounted ones from 2.73); B has 3 or 4 F at 1.31–1.55 Å; Sb has 3 F at 1.91–2.12 Å.
By those neighbours, no two Na share an anion; no two B share an anion; no two Sb share an anion. All the bonds between cations and anions together form isolated groups and sheets.

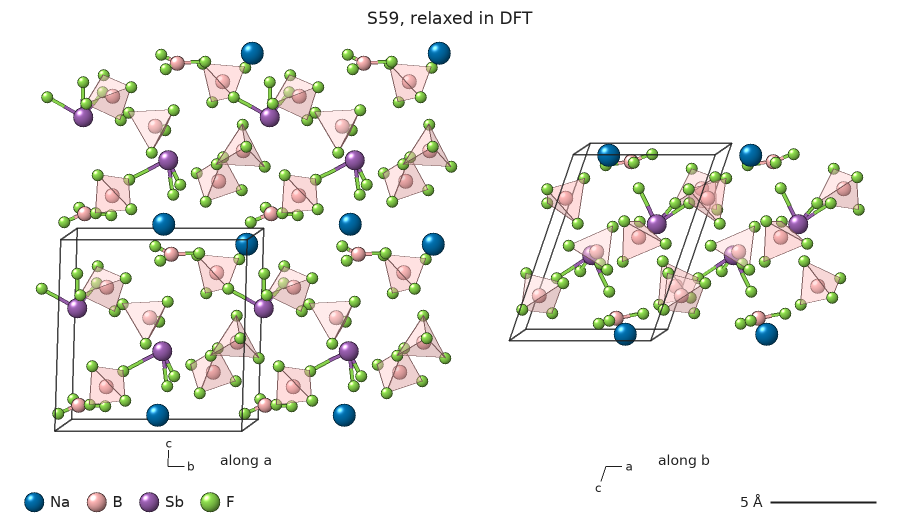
S59, relaxed in DFT, seen along a (left) and along b (right), with its conventional cell outlined. Polyhedra are drawn round B where four to nine neighbours enclose it, and the bonds of Na are left out.

Volume 12.21 Å³/atom. Energy +6.0 meV/atom above DFT's lowest, where the learned potential had +6.2 above its own lowest of these.
On the final k-mesh, 4×3×3, the largest force is 0.017 eV/Å.
The gap is 6.46 eV, and direct.
The valence top lies at k = (0.500, 0.000, 0.333) in the calculated cell's axes, and is, by the weights at the k-mesh's own edge, 64% F p, 25% Sb s and 9% Sb p. Its inverse masses along x, y and z are 0.32, -0.02 and 0.03 per electron mass.
The conduction bottom lies at k = (0.500, 0.000, 0.333) in the calculated cell's axes, and is, by the weights at the k-mesh's own edge, 67% Sb p, 19% F p and 6% F s. Its inverse masses along x, y and z are 0.45, 0.01 and 0.02 per electron mass.
The relaxation and the bands in r²SCAN+rVV10 took 5303 s on 60 CPU cores (Intel(R) Xeon(R) Processor).
In our DFT code, on that code's own k-mesh, r²SCAN without rVV10 gives a gap of 6.55 eV and the hybrid with 49.2% exact exchange 10.72 eV. That share is 1/ε∞, with ε∞ = 2.03 from r²SCAN's linear response for S1, since this one's own ε∞ wasn't calculated. Adding the shift gives 10.62 eV.
The density of states per eV and atom, smeared by 0.1 eV, against the energy in eV from the valence top. An orbital's share counts only what lies in the atoms' spheres. Energies with no states are left out. Columns: total, B s, B p, F p, Sb s, Sb p.
-7.2: 0.16 0.03 0.00 0.10 0.00 0.00
-7.0: 0.47 0.08 0.01 0.30 0.00 0.01
-6.8: 0.43 0.08 0.00 0.28 0.00 0.00
-6.6: 0.31 0.06 0.00 0.20 0.00 0.00
-6.4: 0.13 0.02 0.00 0.08 0.01 0.00
-6.2: 0.17 0.02 0.01 0.10 0.01 0.00
-6.0: 0.15 0.02 0.01 0.09 0.01 0.00
-5.8: 0.43 0.00 0.07 0.30 0.00 0.00
-5.6: 0.80 0.01 0.12 0.56 0.00 0.01
-5.4: 0.66 0.01 0.09 0.45 0.00 0.01
-5.2: 0.80 0.01 0.11 0.55 0.00 0.00
-5.0: 0.92 0.00 0.13 0.64 0.00 0.00
-4.8: 0.86 0.00 0.13 0.60 0.00 0.00
-4.6: 0.13 0.00 0.02 0.09 0.00 0.00
-4.4: 0.46 0.00 0.04 0.31 0.02 0.00
-4.2: 0.39 0.00 0.04 0.26 0.01 0.00
-4.0: 0.02 0.00 0.00 0.01 0.00 0.00
-3.8: 0.01 0.00 0.00 0.01 0.00 0.00
-3.6: 0.28 0.00 0.01 0.21 0.00 0.01
-3.4: 0.57 0.00 0.01 0.42 0.00 0.01
-3.2: 0.58 0.00 0.01 0.43 0.00 0.01
-3.0: 0.82 0.00 0.01 0.64 0.00 0.01
-2.8: 1.07 0.00 0.01 0.85 0.00 0.00
-2.6: 1.05 0.00 0.01 0.84 0.00 0.00
-2.4: 1.02 0.00 0.01 0.83 0.00 0.00
-2.2: 0.96 0.00 0.00 0.77 0.00 0.00
-2.0: 1.01 0.00 0.00 0.83 0.00 0.00
-1.8: 1.18 0.00 0.01 0.99 0.00 0.00
-1.6: 1.07 0.00 0.00 0.90 0.00 0.00
-1.4: 1.11 0.00 0.00 0.94 0.00 0.00
-1.2: 1.48 0.00 0.00 1.26 0.00 0.00
-1.0: 1.11 0.00 0.00 0.96 0.00 0.00
-0.8: 0.65 0.00 0.00 0.56 0.00 0.00
-0.6: 0.10 0.00 0.00 0.09 0.00 0.00
-0.4: 0.01 0.00 0.00 0.00 0.00 0.00
-0.2: 0.18 0.00 0.00 0.10 0.04 0.01
0.0: 0.26 0.00 0.00 0.14 0.05 0.02
0.2: 0.01 0.00 0.00 0.01 0.00 0.00
6.4: 0.11 0.00 0.00 0.02 0.00 0.05
6.6: 0.40 0.00 0.01 0.06 0.00 0.19
6.8: 0.36 0.00 0.01 0.05 0.00 0.17
7.0: 0.03 0.00 0.00 0.00 0.00 0.01
7.8: 0.06 0.00 0.00 0.01 0.00 0.02
8.0: 0.20 0.00 0.00 0.03 0.01 0.06
8.2: 0.18 0.00 0.00 0.03 0.01 0.06
8.4: 0.01 0.00 0.00 0.00 0.00 0.00
9.0: 0.01 0.00 0.00 0.00 0.00 0.00
9.2: 0.02 0.00 0.00 0.00 0.00 0.00
9.4: 0.04 0.00 0.00 0.00 0.00 0.00
9.6: 0.13 0.00 0.03 0.02 0.00 0.00
9.8: 0.36 0.00 0.13 0.07 0.00 0.00
10.0: 0.12 0.00 0.02 0.02 0.00 0.00
10.2: 0.13 0.01 0.01 0.01 0.00 0.00
10.4: 0.07 0.00 0.00 0.01 0.00 0.00
10.6: 0.03 0.00 0.00 0.00 0.00 0.00
10.8: 0.03 0.00 0.00 0.00 0.00 0.00
11.0: 0.06 0.00 0.00 0.00 0.00 0.00
11.2: 0.08 0.00 0.00 0.01 0.00 0.00
11.4: 0.14 0.00 0.00 0.01 0.00 0.00
11.6: 0.18 0.00 0.00 0.02 0.00 0.00
11.8: 0.12 0.00 0.00 0.01 0.00 0.00
12.0: 0.14 0.00 0.00 0.01 0.00 0.00
12.2: 0.18 0.00 0.00 0.02 0.00 0.00
12.4: 0.18 0.00 0.01 0.02 0.00 0.00
12.6: 0.24 0.00 0.01 0.03 0.00 0.01
12.8: 0.26 0.00 0.01 0.03 0.00 0.00
13.0: 0.24 0.00 0.01 0.03 0.00 0.00
13.2: 0.29 0.00 0.02 0.04 0.00 0.00
13.4: 0.35 0.00 0.03 0.05 0.00 0.00
13.6: 0.38 0.01 0.05 0.05 0.00 0.00
13.8: 0.44 0.01 0.06 0.06 0.00 0.01
14.0: 0.43 0.01 0.07 0.06 0.00 0.01

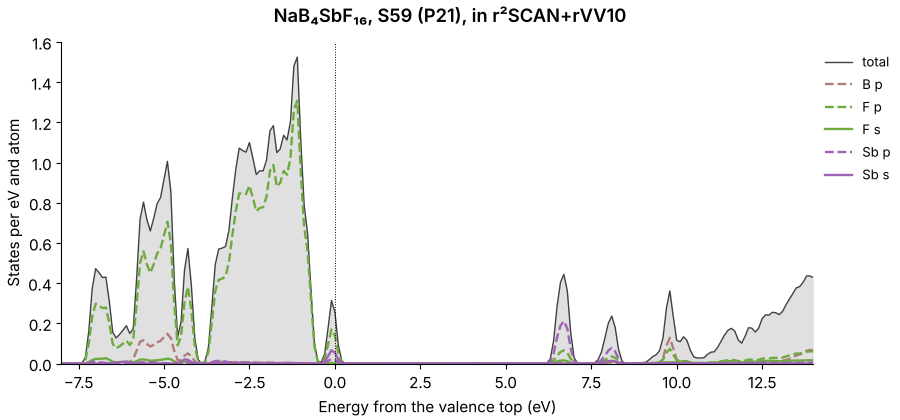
Density of states of S59, smeared by 0.1 eV. The gap on the k-mesh is 6.46 eV. The valence top has most weight on F p, and the conduction bottom on Sb p. No bands along a path were calculated for this cell of 44 atoms.

S598, an ordered state, has 22 atoms in the cell that was calculated.
Relaxed:
C2; a 7.413, b 5.260, c 13.769, α 90.0, β 91.7, γ 90.0
Na 2b 0.500 0.045 0.500
B 4c 0.099 0.085 0.622
B 4c 0.252 0.780 0.205
Sb 2a 0.500 0.875 0.000
F 4c 0.213 0.136 0.547
F 4c 0.179 0.118 0.034
F 4c 0.479 0.777 0.633
F 4c 0.411 0.749 0.149
F 4c 0.756 0.009 0.754
F 4c 0.780 0.079 0.284
F 4c 0.529 0.347 0.617
F 4c 0.397 0.199 0.846
Na has 6 F at 2.27–2.32 Å; B has 4 F at 1.33–1.55 Å; Sb has 4 F at 1.94–2.27 Å.
By those neighbours, no two Na share an anion; the B polyhedra share corners with one another and form isolated groups; no two Sb share an anion. All the bonds between cations and anions together form a three-dimensional network.
Volume 12.20 Å³/atom. Energy +14.2 meV/atom above DFT's lowest, where the learned potential had +12.7 above its own lowest of these.
On the final k-mesh, 6×6×2, the largest force is 0.034 eV/Å.
The gap is 5.73 eV, and direct to within 0.005 eV.
The valence top lies at Y_2, and is, by the weights at the k-mesh's own edge, 55% F p, 26% Sb s and 17% Sb p. Its inverse masses along x, y and z are 0.81, 0.51 and 0.01 per electron mass.
The conduction bottom lies at Y_2, and is, by the weights at the k-mesh's own edge, 68% Sb p, 18% F p, 8% F s and 4% Sb d. Its inverse masses along x, y and z are 1.12, 0.43 and 0.00 per electron mass.
The relaxation and the bands in r²SCAN+rVV10 took 38.88 CPU core-hours.
In our DFT code, on that code's own k-mesh, r²SCAN without rVV10 gives a gap of 5.76 eV and the hybrid with 49.2% exact exchange 9.60 eV. That share is 1/ε∞, with ε∞ = 2.03 from r²SCAN's linear response for S1, since this one's own ε∞ wasn't calculated. Adding the shift gives 9.56 eV.

S599, an ordered state, has 22 atoms in the cell that was calculated.
Relaxed:
P1; a 6.269, b 6.823, c 7.084, α 82.4, β 76.9, γ 64.8
Na 0.985 0.828 0.793
B 0.642 0.864 0.266
B 0.370 0.113 0.710
B 0.277 0.547 0.328
B 0.714 0.464 0.699
Sb 0.005 0.143 0.148
F 0.823 0.178 0.948
F 0.183 0.848 0.070
F 0.348 0.283 0.579
F 0.648 0.716 0.417
F 0.762 0.993 0.311
F 0.250 0.995 0.680
F 0.804 0.310 0.574
F 0.186 0.698 0.458
F 0.486 0.541 0.780
F 0.506 0.472 0.247
F 0.604 0.987 0.728
F 0.407 0.013 0.257
F 0.246 0.215 0.906
F 0.761 0.771 0.090
F 0.857 0.541 0.744
F 0.134 0.481 0.270
Na has 7 F at 2.30–2.59 Å; B has 3 or 4 F at 1.31–1.52 Å; Sb has 4 F at 1.93–2.22 Å.
By those neighbours, no two Na share an anion; no two B share an anion; no two Sb share an anion. All the bonds between cations and anions together form chains.
Volume 12.13 Å³/atom. Energy +10.7 meV/atom above DFT's lowest, where the learned potential had +12.7 above its own lowest of these.
On the final k-mesh, 4×4×4, the largest force is 0.019 eV/Å.
The gap is 6.37 eV, and the smallest direct one 6.51 eV.
The valence top lies at R, and is, by the weights at the k-mesh's own edge, 57% F p, 26% Sb s and 14% Sb p. Its inverse masses along x, y and z are 0.39, 0.00 and 0.09 per electron mass.
The conduction bottom lies at V, and is, by the weights at the k-mesh's own edge, 63% Sb p, 20% F p, 6% F s and 5% Sb d. Its inverse masses along x, y and z are 0.54, 0.29 and 0.07 per electron mass.
The relaxation and the bands in r²SCAN+rVV10 took 14.28 CPU core-hours.
In our DFT code, on that code's own k-mesh, r²SCAN without rVV10 gives a gap of 6.47 eV and the hybrid with 49.2% exact exchange 10.48 eV. That share is 1/ε∞, with ε∞ = 2.03 from r²SCAN's linear response for S1, since this one's own ε∞ wasn't calculated. Adding the shift gives 10.38 eV.

S81, an ordered state, has 44 atoms in the cell that was calculated.
Its relaxation, from the learned potential's structure, with the volume in Å³/atom, the pressure in GPa, the largest force in eV/Å and the energy in meV/atom above the last step's:
12.714 +1.01 0.867 +4.66
12.462 +1.36 0.876 +3.81
12.172 -0.18 0.340 +2.00
12.040 -0.19 0.623 +1.70
12.199 -0.33 0.399 +1.55
12.143 -0.03 0.819 +1.79
12.136 +0.08 0.274 +0.85
12.083 0.00 0.326 +0.53
12.096 -0.10 0.327 +0.37
12.117 -0.09 0.204 +0.15
12.092 +0.06 0.238 +0.20
12.084 +0.03 0.154 +0.04
12.106 -0.02 0.188 +0.09
12.096 +0.04 0.071 +0.02
12.127 -0.05 0.086 +0.02
12.117 -0.07 0.040 0.00
Relaxed:
P1; a 7.582, b 8.163, c 9.805, α 73.3, β 75.2, γ 68.5
Na 0.344 0.448 0.287
Na 0.660 0.535 0.714
B 0.146 0.259 0.652
B 0.255 0.698 0.949
B 0.403 0.196 0.848
B 0.749 0.285 0.051
B 0.602 0.787 0.152
B 0.746 0.215 0.497
B 0.858 0.724 0.349
B 0.259 0.768 0.504
Sb 0.873 0.896 0.798
Sb 0.132 0.087 0.202
F 0.157 0.849 0.004
F 0.295 0.542 0.049
F 0.847 0.135 0.995
F 0.237 0.211 0.956
F 0.154 0.085 0.705
F 0.339 0.267 0.709
F 0.002 0.382 0.715
F 0.200 0.306 0.508
F 0.218 0.262 0.229
F 0.709 0.442 0.953
F 0.603 0.319 0.420
F 0.603 0.264 0.161
F 0.903 0.303 0.127
F 0.511 0.015 0.857
F 0.929 0.157 0.398
F 0.850 0.898 0.296
F 0.779 0.305 0.583
F 0.715 0.054 0.583
F 0.225 0.679 0.417
F 0.804 0.677 0.493
F 0.497 0.687 0.145
F 0.666 0.716 0.292
F 0.494 0.968 0.144
F 0.768 0.773 0.045
F 0.787 0.721 0.772
F 0.291 0.929 0.419
F 0.102 0.680 0.874
F 0.076 0.826 0.603
F 0.401 0.663 0.581
F 0.003 0.601 0.286
F 0.402 0.718 0.840
F 0.508 0.297 0.855
Na has 8 F at 2.29–2.52 Å; B has 3 or 4 F at 1.34–1.60 Å; Sb has 3 F at 1.88–2.21 Å.
By those neighbours, no two Na share an anion; no two B share an anion; no two Sb share an anion. All the bonds between cations and anions together form sheets.

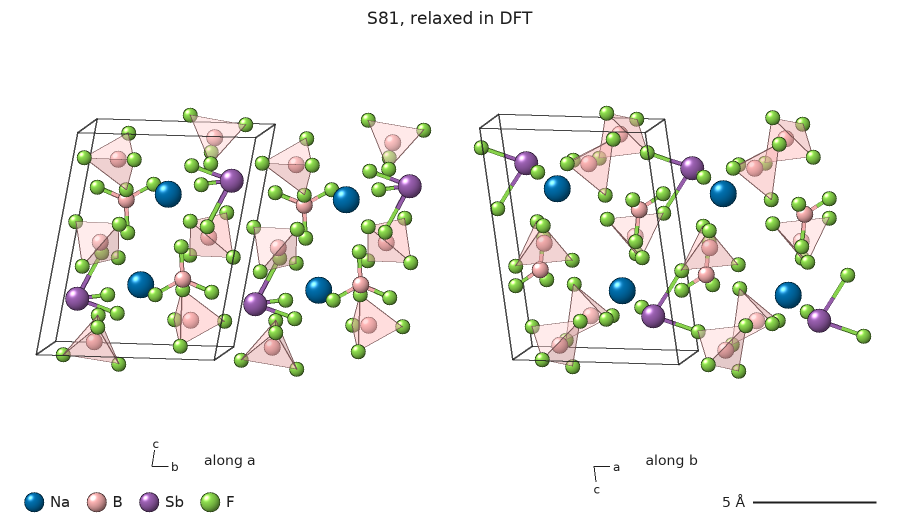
S81, relaxed in DFT, seen along a (left) and along b (right), with its conventional cell outlined. Polyhedra are drawn round B where four to nine neighbours enclose it, and the bonds of Na are left out.

Volume 12.12 Å³/atom. Energy +2.7 meV/atom above DFT's lowest, where the learned potential had +6.5 above its own lowest of these.
On the final k-mesh, 4×3×3, the largest force is 0.044 eV/Å.
The gap is 6.46 eV, and the smallest direct one 6.49 eV.
The valence top lies at k = (0.500, 0.000, 0.000) in the calculated cell's axes, and is, by the weights at the k-mesh's own edge, 64% F p, 24% Sb s and 10% Sb p. Its inverse masses along x, y and z are 0.06, 0.13 and 0.08 per electron mass.
The conduction bottom lies at k = (0.000, 0.000, 0.000) in the calculated cell's axes, and is, by the weights at the k-mesh's own edge, 68% Sb p, 20% F p and 6% F s. Its inverse masses along x, y and z are 0.06, 0.06 and 0.12 per electron mass.
The relaxation and the bands in r²SCAN+rVV10 took 3126 s on 60 CPU cores (AMD EPYC).
In our DFT code, on that code's own k-mesh, r²SCAN without rVV10 gives a gap of 6.50 eV and the hybrid with 49.2% exact exchange 10.67 eV. That share is 1/ε∞, with ε∞ = 2.03 from r²SCAN's linear response for S1, since this one's own ε∞ wasn't calculated. Adding the shift gives 10.63 eV.
The bands nearest the valence top, in eV from it:
Γ: -0.82 -0.79 -0.68 -0.66 -0.51 -0.45 -0.12 -0.03 6.46 6.64 7.08 7.16 8.06 8.09 9.37 11.21
X: -0.83 -0.82 -0.68 -0.67 -0.49 -0.46 -0.04 0.00 6.51 6.55 7.02 7.12 8.08 8.10 10.35 10.56
Y: -0.88 -0.78 -0.67 -0.67 -0.50 -0.44 -0.06 -0.04 6.50 6.55 7.12 7.13 8.03 8.10 9.82 10.30
Z: -0.88 -0.81 -0.69 -0.67 -0.48 -0.47 -0.07 -0.05 6.47 6.63 7.02 7.14 7.95 8.06 10.43 10.47
R: -0.82 -0.81 -0.68 -0.66 -0.51 -0.45 -0.06 -0.05 6.47 6.62 7.07 7.11 8.01 8.06 10.59 10.70
T: -0.83 -0.82 -0.69 -0.68 -0.49 -0.48 -0.05 -0.03 6.51 6.56 7.09 7.10 7.98 8.00 10.44 10.67
U: -0.89 -0.82 -0.67 -0.66 -0.50 -0.44 -0.06 -0.04 6.50 6.54 7.06 7.12 8.01 8.08 10.64 10.70
V: -0.87 -0.80 -0.68 -0.67 -0.49 -0.46 -0.03 -0.02 6.47 6.61 7.04 7.09 8.05 8.12 10.44 10.86
0.2 of the way from Γ to X: -0.82 -0.79 -0.68 -0.66 -0.50 -0.45 -0.11 -0.03 6.46 6.64 7.07 7.16 8.06 8.09 9.42 11.21
0.4 of the way from Γ to X: -0.82 -0.80 -0.68 -0.66 -0.50 -0.45 -0.09 -0.02 6.47 6.62 7.05 7.15 8.07 8.09 9.58 11.22
0.6 of the way from Γ to X: -0.83 -0.81 -0.68 -0.66 -0.49 -0.45 -0.06 -0.01 6.48 6.59 7.03 7.13 8.07 8.09 9.82 11.11
0.8 of the way from Γ to X: -0.83 -0.82 -0.68 -0.67 -0.49 -0.46 -0.05 0.00 6.50 6.56 7.02 7.12 8.07 8.10 10.11 10.81
0.2 of the way from Y to Γ: -0.87 -0.78 -0.67 -0.67 -0.50 -0.44 -0.07 -0.04 6.49 6.56 7.11 7.14 8.04 8.10 9.74 10.40
0.4 of the way from Y to Γ: -0.86 -0.78 -0.67 -0.66 -0.50 -0.44 -0.08 -0.04 6.48 6.59 7.10 7.15 8.04 8.10 9.60 10.61
0.6 of the way from Y to Γ: -0.84 -0.78 -0.67 -0.66 -0.50 -0.44 -0.10 -0.03 6.47 6.62 7.09 7.16 8.05 8.09 9.48 10.85
0.8 of the way from Y to Γ: -0.83 -0.79 -0.67 -0.66 -0.50 -0.45 -0.11 -0.03 6.46 6.64 7.08 7.16 8.06 8.09 9.39 11.08
0.2 of the way from Γ to Z: -0.82 -0.79 -0.68 -0.66 -0.50 -0.45 -0.11 -0.04 6.46 6.64 7.07 7.16 8.05 8.08 9.43 11.22
0.4 of the way from Γ to Z: -0.84 -0.80 -0.68 -0.66 -0.50 -0.45 -0.10 -0.04 6.46 6.64 7.06 7.15 8.01 8.07 9.59 11.25
0.6 of the way from Γ to Z: -0.85 -0.80 -0.68 -0.67 -0.49 -0.46 -0.09 -0.04 6.47 6.63 7.04 7.15 7.98 8.07 9.84 11.09
0.8 of the way from Γ to Z: -0.87 -0.81 -0.68 -0.67 -0.48 -0.46 -0.07 -0.05 6.47 6.63 7.02 7.14 7.96 8.06 10.13 10.78
0.2 of the way from R to Γ: -0.82 -0.81 -0.68 -0.66 -0.51 -0.45 -0.06 -0.05 6.47 6.62 7.07 7.12 8.01 8.06 10.31 10.94
0.4 of the way from R to Γ: -0.82 -0.81 -0.68 -0.66 -0.51 -0.45 -0.07 -0.05 6.46 6.63 7.07 7.13 8.02 8.06 9.97 11.12
0.6 of the way from R to Γ: -0.82 -0.80 -0.67 -0.66 -0.51 -0.45 -0.09 -0.04 6.46 6.64 7.07 7.15 8.04 8.06 9.67 11.17
0.8 of the way from R to Γ: -0.82 -0.79 -0.67 -0.66 -0.51 -0.45 -0.11 -0.04 6.46 6.64 7.08 7.16 8.06 8.07 9.45 11.19
0.2 of the way from Γ to T: -0.82 -0.79 -0.68 -0.66 -0.50 -0.45 -0.11 -0.03 6.46 6.64 7.08 7.16 8.05 8.07 9.44 11.15
0.4 of the way from Γ to T: -0.82 -0.80 -0.68 -0.66 -0.50 -0.46 -0.09 -0.03 6.47 6.62 7.08 7.15 8.03 8.05 9.63 11.08
0.6 of the way from Γ to T: -0.82 -0.81 -0.68 -0.67 -0.49 -0.47 -0.07 -0.03 6.49 6.60 7.08 7.13 8.00 8.03 9.90 11.07
0.8 of the way from Γ to T: -0.82 -0.82 -0.69 -0.67 -0.49 -0.47 -0.06 -0.03 6.50 6.58 7.08 7.12 7.98 8.01 10.21 10.89
0.2 of the way from U to Γ: -0.88 -0.81 -0.67 -0.66 -0.50 -0.44 -0.07 -0.04 6.50 6.56 7.06 7.13 8.01 8.08 10.34 10.96
0.4 of the way from U to Γ: -0.86 -0.81 -0.67 -0.66 -0.50 -0.44 -0.07 -0.04 6.48 6.58 7.06 7.14 8.02 8.08 9.99 11.19
0.6 of the way from U to Γ: -0.84 -0.80 -0.67 -0.66 -0.50 -0.45 -0.09 -0.04 6.47 6.61 7.07 7.15 8.03 8.08 9.68 11.20
0.8 of the way from U to Γ: -0.83 -0.79 -0.67 -0.66 -0.50 -0.45 -0.11 -0.03 6.46 6.63 7.08 7.16 8.05 8.08 9.45 11.20
0.2 of the way from Γ to V: -0.83 -0.79 -0.68 -0.66 -0.50 -0.45 -0.10 -0.03 6.46 6.64 7.07 7.16 8.06 8.09 9.44 11.15
0.4 of the way from Γ to V: -0.84 -0.79 -0.68 -0.66 -0.50 -0.45 -0.08 -0.03 6.46 6.63 7.04 7.15 8.05 8.10 9.64 11.07
0.6 of the way from Γ to V: -0.85 -0.79 -0.68 -0.66 -0.49 -0.45 -0.05 -0.03 6.47 6.62 7.03 7.13 8.05 8.11 9.92 11.04
0.8 of the way from Γ to V: -0.87 -0.80 -0.68 -0.67 -0.49 -0.46 -0.04 -0.02 6.47 6.61 7.03 7.10 8.05 8.11 10.24 11.04
The density of states per eV and atom, smeared by 0.1 eV, against the energy in eV from the valence top. An orbital's share counts only what lies in the atoms' spheres. Energies with no states are left out. Columns: total, B s, B p, F p, Sb s, Sb p.
-8.0: 0.15 0.01 0.00 0.06 0.03 0.00
-7.8: 0.02 0.00 0.00 0.01 0.00 0.00
-7.6: 0.30 0.05 0.01 0.18 0.00 0.00
-7.4: 0.14 0.02 0.01 0.08 0.00 0.00
-7.0: 0.04 0.01 0.00 0.03 0.00 0.00
-6.8: 0.31 0.04 0.01 0.19 0.01 0.01
-6.6: 0.14 0.02 0.00 0.09 0.00 0.00
-6.4: 0.28 0.04 0.01 0.18 0.00 0.00
-6.2: 0.32 0.05 0.01 0.20 0.00 0.00
-6.0: 0.21 0.03 0.01 0.13 0.01 0.00
-5.8: 0.28 0.02 0.02 0.18 0.00 0.00
-5.6: 0.42 0.02 0.04 0.28 0.00 0.00
-5.4: 0.53 0.01 0.07 0.36 0.00 0.00
-5.2: 0.63 0.01 0.08 0.43 0.00 0.00
-5.0: 1.03 0.01 0.14 0.72 0.00 0.00
-4.8: 0.79 0.00 0.12 0.55 0.00 0.00
-4.6: 0.57 0.00 0.08 0.40 0.00 0.00
-4.4: 0.57 0.00 0.07 0.39 0.01 0.00
-4.2: 0.24 0.00 0.03 0.16 0.01 0.00
-4.0: 0.23 0.00 0.02 0.16 0.00 0.00
-3.8: 0.21 0.00 0.02 0.15 0.00 0.00
-3.6: 0.09 0.00 0.00 0.07 0.00 0.00
-3.4: 0.38 0.00 0.01 0.28 0.00 0.01
-3.2: 0.67 0.00 0.01 0.50 0.00 0.02
-3.0: 0.84 0.00 0.01 0.64 0.00 0.01
-2.8: 0.72 0.00 0.01 0.56 0.00 0.01
-2.6: 0.61 0.00 0.00 0.48 0.00 0.00
-2.4: 0.80 0.00 0.01 0.64 0.00 0.00
-2.2: 0.79 0.00 0.00 0.64 0.00 0.00
-2.0: 1.01 0.00 0.01 0.82 0.00 0.00
-1.8: 1.23 0.00 0.01 1.02 0.00 0.00
-1.6: 1.37 0.00 0.01 1.14 0.00 0.00
-1.4: 1.44 0.00 0.00 1.21 0.00 0.00
-1.2: 1.36 0.00 0.00 1.16 0.00 0.00
-1.0: 1.28 0.00 0.00 1.10 0.00 0.00
-0.8: 0.72 0.00 0.00 0.63 0.00 0.00
-0.6: 0.48 0.00 0.00 0.42 0.00 0.00
-0.4: 0.28 0.00 0.00 0.24 0.00 0.00
-0.2: 0.13 0.00 0.00 0.07 0.02 0.01
0.0: 0.32 0.00 0.00 0.17 0.06 0.03
0.2: 0.02 0.00 0.00 0.01 0.00 0.00
6.4: 0.16 0.00 0.00 0.02 0.00 0.08
6.6: 0.27 0.00 0.00 0.04 0.00 0.13
6.8: 0.03 0.00 0.00 0.01 0.00 0.02
7.0: 0.24 0.00 0.00 0.04 0.00 0.11
7.2: 0.20 0.00 0.00 0.03 0.00 0.09
7.4: 0.01 0.00 0.00 0.00 0.00 0.00
7.8: 0.02 0.00 0.00 0.00 0.00 0.01
8.0: 0.31 0.00 0.01 0.05 0.02 0.09
8.2: 0.12 0.00 0.00 0.02 0.01 0.04
9.4: 0.01 0.00 0.00 0.00 0.00 0.00
9.6: 0.02 0.00 0.00 0.00 0.00 0.00
9.8: 0.03 0.00 0.00 0.00 0.00 0.00
10.0: 0.05 0.00 0.00 0.00 0.00 0.00
10.2: 0.04 0.00 0.00 0.00 0.00 0.00
10.4: 0.07 0.00 0.00 0.01 0.00 0.00
10.6: 0.05 0.00 0.00 0.00 0.00 0.00
10.8: 0.08 0.00 0.00 0.01 0.00 0.00
11.0: 0.11 0.00 0.00 0.01 0.00 0.00
11.2: 0.13 0.00 0.01 0.01 0.00 0.00
11.4: 0.10 0.00 0.01 0.01 0.00 0.00
11.6: 0.13 0.00 0.02 0.02 0.00 0.00
11.8: 0.25 0.01 0.06 0.04 0.00 0.00
12.0: 0.25 0.01 0.06 0.04 0.00 0.00
12.2: 0.20 0.00 0.04 0.02 0.00 0.00
12.4: 0.17 0.00 0.01 0.02 0.00 0.00
12.6: 0.21 0.00 0.01 0.02 0.00 0.00
12.8: 0.22 0.00 0.01 0.03 0.00 0.00
13.0: 0.22 0.00 0.01 0.03 0.00 0.00
13.2: 0.23 0.00 0.02 0.03 0.00 0.00
13.4: 0.32 0.01 0.03 0.04 0.00 0.00
13.6: 0.35 0.01 0.04 0.05 0.00 0.00
13.8: 0.40 0.01 0.06 0.05 0.00 0.00
14.0: 0.40 0.01 0.06 0.06 0.00 0.00

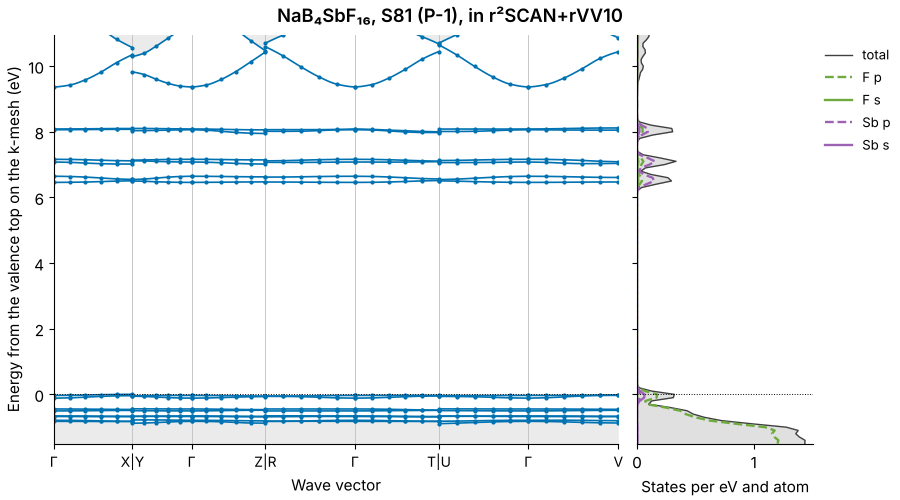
Bands and density of states of S81, in its cell of 44 atoms. The gap is 6.46 eV and indirect. The valence top lies at k = (0.50, 0.00, 0.00) in the calculated cell's axes with most weight on F p, and the conduction bottom at Γ with most on Sb p. Dots are calculated levels and lines join them in order of energy; only 16 bands round the valence top were kept, and any others lie in the grey areas.

S870, an ordered state, has 22 atoms in the cell that was calculated.
Relaxed:
P1; a 4.417, b 4.502, c 14.562, α 85.7, β 89.8, γ 82.8
Na 0.454 0.432 0.090
B 0.104 0.938 0.644
B 0.100 0.194 0.291
B 0.586 0.494 0.472
B 0.948 0.934 0.084
Sb 0.471 0.291 0.841
F 0.187 0.767 0.576
F 0.261 0.961 0.082
F 0.205 0.914 0.313
F 0.392 0.561 0.937
F 0.345 0.396 0.437
F 0.806 0.089 0.005
F 0.752 0.320 0.534
F 0.818 0.057 0.162
F 0.660 0.759 0.446
F 0.900 0.378 0.835
F 0.384 0.636 0.754
F 0.912 0.629 0.085
F 0.256 0.165 0.659
F 0.261 0.363 0.237
F 0.843 0.317 0.326
F 0.852 0.908 0.689
Na has 8 F at 2.27–2.45 Å; B has 3 or 4 F at 1.30–1.40 Å; Sb has 3 F at 1.93–1.98 Å.
By those neighbours, the Na polyhedra share corners with one another and form sheets; no two B share an anion; no two Sb share an anion. All the bonds between cations and anions together form isolated groups and sheets.
Volume 13.02 Å³/atom. Energy +17.2 meV/atom above DFT's lowest, where the learned potential had +14.8 above its own lowest of these.
On the final k-mesh, 5×5×2, the largest force is 0.039 eV/Å.
The gap is 5.67 eV, and the smallest direct one 5.88 eV.
The valence top lies at R_2, and is, by the weights at the k-mesh's own edge, 56% F p, 24% Sb s and 18% Sb p. Its inverse masses along x, y and z are 0.64, 0.64 and 0.00 per electron mass.
The conduction bottom lies at X, and is, by the weights at the k-mesh's own edge, 65% Sb p, 21% F p, 6% Sb d and 6% F s. Its inverse masses along x, y and z are 1.58, 0.32 and 0.01 per electron mass.
The relaxation and the bands in r²SCAN+rVV10 took 13.93 CPU core-hours.
In our DFT code, on that code's own k-mesh, r²SCAN without rVV10 gives a gap of 5.72 eV and the hybrid with 52.0% exact exchange 9.72 eV. That share is 1/ε∞, with ε∞ = 1.92 from r²SCAN's linear response for this state. Adding the shift gives 9.67 eV.
The r²SCAN and hybrid runs together took 0.28 CPU core-hours.
